# The electronic structure of Sr5Ge2Cl2, state by state

The nominal charges in Sr5Ge2Cl2 are Sr +2, Ge -4 and Cl -1. A search with a learned interatomic potential found its low states, of which a few were chosen to stand for the rest. The states were relaxed in DFT (VASP 6.6.1, r²SCAN+rVV10, PAW, a cutoff of 600 eV, no spin-orbit coupling and no U), keeping their symmetry. They were picked by the potential's energies, as the lowest states of the close polymorphs and of some unlike ones, so some low states are left out. The relaxations used a coarser k-mesh than the final energies and bands. A structure is given by its space group, its conventional cell in Å and degrees, and one atom of each site, with its Wyckoff position and fractional coordinates. Wave vectors and meshes refer to the primitive cell that was calculated, which isn't always the one printed. An atom's neighbours are those within 1.2 times the distance of its nearest, with each distance scaled by the two atoms' covalent radii, and any within the sum of those radii.

S1, an ordered state, has 36 atoms in the cell that was calculated.
Its relaxation, from the learned potential's structure, with the volume in Å³/atom, the pressure in GPa, the largest force in eV/Å and the energy in meV/atom above the last step's:
30.745 +0.25 0.079 +0.59
31.325 -0.34 0.080 +0.82
30.959 +0.03 0.018 0.00
Relaxed:
Pcca; a 9.082, b 7.576, c 16.197, α 90.0, β 90.0, γ 90.0
Sr 4c 0.000 0.346 0.750
Sr 8f 0.387 0.199 0.617
Sr 4d 0.750 0.000 0.575
Sr 4e 0.750 0.500 0.543
Ge 8f 0.055 0.233 0.567
Cl 8f 0.171 0.292 0.296
Sr has 5 or 6 Ge/Cl at 3.03–3.45 Å.
By those neighbours, the Sr polyhedra share corners, edges and faces with one another and form a three-dimensional network. All the bonds between cations and anions together form a three-dimensional network.

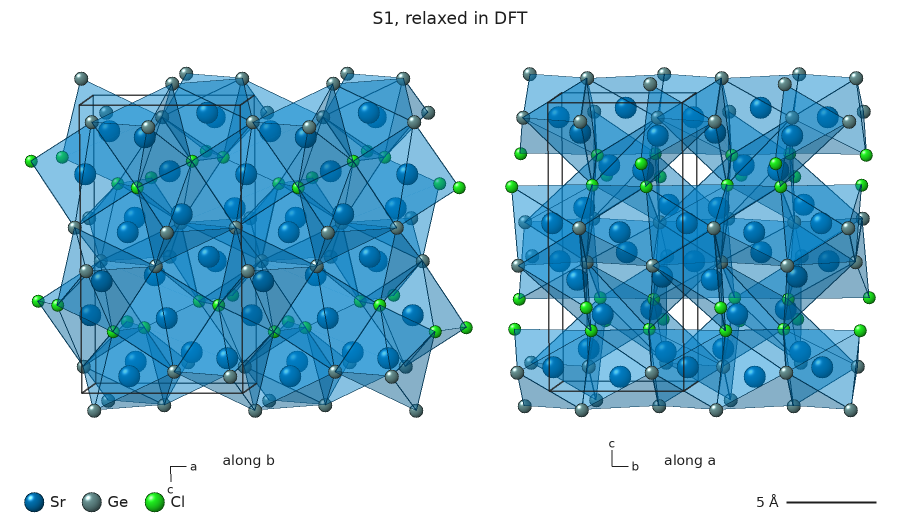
S1, relaxed in DFT, seen along b (left) and along a (right), with its conventional cell outlined. Polyhedra are drawn round Sr.

Volume 30.96 Å³/atom. Energy 0.0 meV/atom above DFT's lowest, where the learned potential had 0.0 above its own lowest of these.
On the final k-mesh, 3×3×2, the largest force is 0.065 eV/Å.
The gap is 0.40 eV, and direct.
The valence top lies at k = (0.000, 0.000, 0.000) in the calculated cell's axes, and is 60% Ge p, 31% Sr d and 5% Sr p. Its inverse masses along x, y and z are 1.01, 5.66 and 1.28 per electron mass.
The conduction bottom lies at k = (0.000, 0.000, 0.000) in the calculated cell's axes, and is 30% Sr d, 30% Sr s, 21% Ge s, 8% Cl s and 7% Ge p. Its inverse masses along x, y and z are 4.98, 5.35 and 2.07 per electron mass.
The relaxation and the bands in r²SCAN+rVV10 took 1444 s on 16 CPU cores (AMD EPYC).
In our DFT code, on that code's own k-mesh, r²SCAN without rVV10 gives a gap of 0.43 eV and the hybrid with 10.0% exact exchange 0.77 eV. That share is 1/ε∞, with ε∞ = 10.03 from r²SCAN's linear response for S3, since this one's own ε∞ wasn't calculated. Adding the shift gives 0.74 eV.
The density of states per eV and atom, smeared by 0.1 eV, against the energy in eV from the valence top. An orbital's share counts only what lies in the atoms' spheres. Energies with no states are left out. Columns: total, Cl p, Ge s, Ge p, Sr s, Sr d.
-8.0: 0.03 0.00 0.01 0.00 0.00 0.00
-7.8: 0.27 0.01 0.12 0.00 0.01 0.00
-7.6: 0.51 0.02 0.23 0.00 0.01 0.01
-7.4: 0.91 0.04 0.42 0.00 0.01 0.02
-7.2: 0.69 0.08 0.24 0.00 0.01 0.01
-7.0: 0.95 0.29 0.07 0.00 0.01 0.02
-6.8: 1.07 0.36 0.03 0.00 0.01 0.02
-6.6: 1.19 0.42 0.02 0.00 0.01 0.02
-6.4: 1.01 0.37 0.01 0.00 0.01 0.02
-6.2: 0.40 0.15 0.00 0.00 0.00 0.01
-6.0: 0.96 0.37 0.01 0.00 0.00 0.01
-5.8: 0.60 0.24 0.00 0.00 0.00 0.01
-5.6: 0.28 0.11 0.00 0.00 0.00 0.00
-5.4: 0.01 0.00 0.00 0.00 0.00 0.00
-2.2: 0.08 0.00 0.00 0.01 0.01 0.00
-2.0: 0.65 0.01 0.00 0.11 0.06 0.04
-1.8: 0.77 0.01 0.00 0.14 0.06 0.05
-1.6: 0.55 0.01 0.00 0.10 0.04 0.04
-1.4: 0.47 0.00 0.00 0.09 0.02 0.04
-1.2: 0.74 0.01 0.00 0.15 0.03 0.07
-1.0: 0.93 0.01 0.00 0.20 0.02 0.10
-0.8: 1.06 0.00 0.00 0.24 0.01 0.13
-0.6: 0.66 0.00 0.00 0.15 0.00 0.08
-0.4: 0.46 0.00 0.00 0.10 0.00 0.05
-0.2: 0.26 0.00 0.00 0.06 0.00 0.03
0.0: 0.04 0.00 0.00 0.01 0.00 0.00
0.4: 0.02 0.00 0.00 0.00 0.00 0.00
0.6: 0.07 0.00 0.00 0.00 0.00 0.02
0.8: 0.27 0.00 0.00 0.01 0.01 0.07
1.0: 0.49 0.01 0.00 0.01 0.01 0.13
1.2: 0.63 0.01 0.00 0.01 0.01 0.19
1.4: 0.88 0.01 0.00 0.01 0.02 0.28
1.6: 0.90 0.01 0.01 0.02 0.02 0.28
1.8: 0.79 0.01 0.00 0.02 0.02 0.26
2.0: 0.85 0.01 0.01 0.02 0.02 0.29
2.2: 0.78 0.01 0.01 0.02 0.02 0.26
2.4: 0.95 0.01 0.01 0.02 0.03 0.33
2.6: 1.01 0.01 0.01 0.02 0.03 0.36
2.8: 1.01 0.01 0.01 0.03 0.03 0.37
3.0: 0.99 0.01 0.01 0.02 0.04 0.36

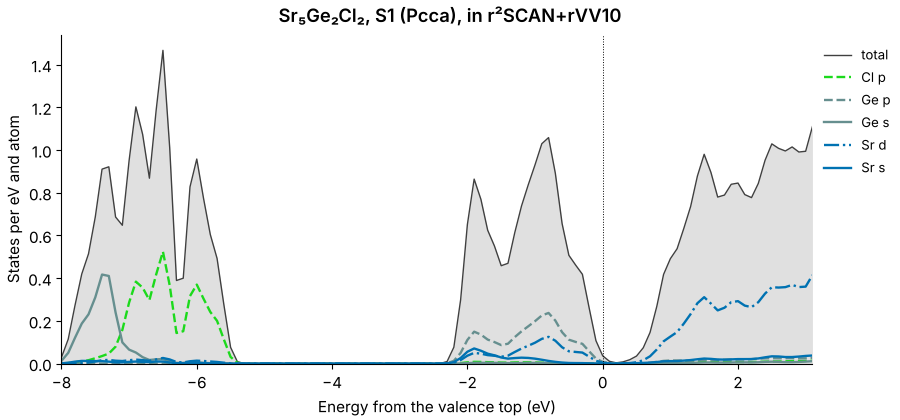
Density of states of S1, smeared by 0.1 eV. The gap on the k-mesh is 0.40 eV. The valence top has most weight on Ge p, and the conduction bottom on Sr d. No bands along a path were calculated for this cell of 36 atoms.

S10, an ordered state, has 18 atoms in the cell that was calculated.
Its relaxation, from the learned potential's structure, with the volume in Å³/atom, the pressure in GPa, the largest force in eV/Å and the energy in meV/atom above the last step's:
31.179 +0.22 0.041 +0.35
31.805 -0.28 0.045 +1.17
31.295 -0.02 0.011 +0.03
31.282 +0.02 0.004 0.00
Relaxed:
P21; a 7.567, b 8.972, c 8.884, α 90.0, β 111.0, γ 90.0
Sr 2a 0.344 0.000 0.771
Sr 2a 0.708 0.331 0.887
Sr 2a 0.781 0.108 0.497
Sr 2a 0.831 0.722 0.766
Sr 2a 0.791 0.887 0.111
Ge 2a 0.462 0.667 0.869
Ge 2a 0.965 0.054 0.870
Cl 2a 0.659 0.787 0.408
Cl 2a 0.872 0.443 0.583
Sr has 5 or 6 Ge/Cl at 3.02–3.52 Å.
By those neighbours, the Sr polyhedra share corners, edges and faces with one another and form a three-dimensional network. All the bonds between cations and anions together form a three-dimensional network.

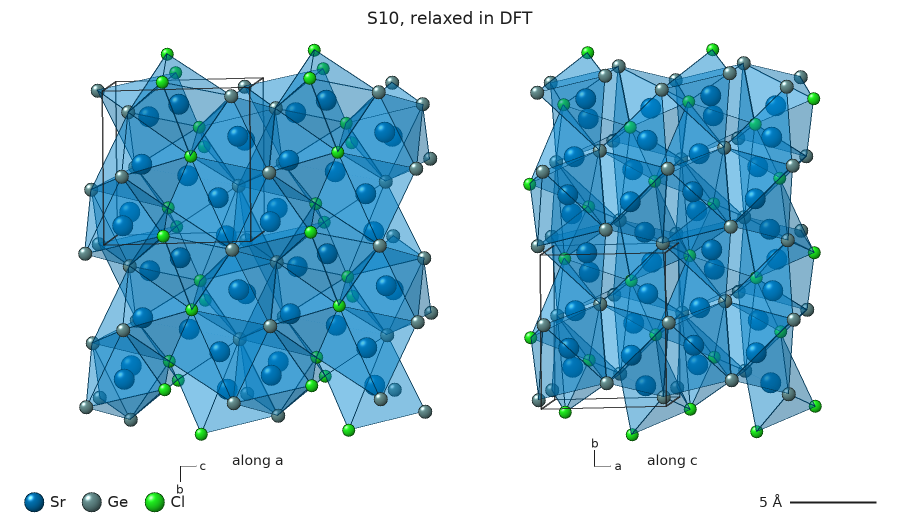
S10, relaxed in DFT, seen along a (left) and along c (right), with its conventional cell outlined. Polyhedra are drawn round Sr.

Volume 31.28 Å³/atom. Energy +5.7 meV/atom above DFT's lowest, where the learned potential had +2.8 above its own lowest of these.
On the final k-mesh, 4×3×3, the largest force is 0.016 eV/Å.
The gap is 0.49 eV, and direct.
The valence top lies at Γ, and is 61% Ge p, 29% Sr d and 6% Sr p. Its inverse masses along x, y and z are 9.15, 1.04 and 1.23 per electron mass.
The conduction bottom lies at Γ, and is 35% Sr s, 23% Ge s, 21% Sr d, 11% Cl s and 7% Ge p. Its inverse masses along x, y and z are 9.12, 4.42 and 2.79 per electron mass.
The relaxation and the bands in r²SCAN+rVV10 took 1556 s on 16 CPU cores (Intel(R) Xeon(R) Processor).
In our DFT code, on that code's own k-mesh, r²SCAN without rVV10 gives a gap of 0.52 eV and the hybrid with 10.0% exact exchange 0.86 eV. That share is 1/ε∞, with ε∞ = 10.03 from r²SCAN's linear response for S3, since this one's own ε∞ wasn't calculated. Adding the shift gives 0.83 eV.
The bands nearest the valence top, in eV from it:
Γ: -1.15 -1.10 -0.99 -0.99 -0.81 -0.48 -0.22 0.00 0.49 1.10 1.25 1.26 1.53 1.75 1.82 1.87
Z: -1.19 -1.19 -1.08 -1.08 -0.65 -0.65 -0.22 -0.22 0.76 0.76 1.54 1.54 1.56 1.56 1.88 1.88
D: -1.20 -1.20 -0.78 -0.78 -0.75 -0.75 -0.42 -0.42 1.15 1.15 1.25 1.25 1.61 1.61 1.91 1.91
B: -1.20 -0.97 -0.96 -0.70 -0.69 -0.63 -0.45 -0.25 0.91 1.21 1.30 1.53 1.63 1.67 1.76 1.93
A: -1.37 -1.33 -0.87 -0.85 -0.76 -0.74 -0.33 -0.30 1.24 1.31 1.36 1.43 1.62 1.63 1.75 1.80
E: -1.21 -1.21 -0.70 -0.70 -0.66 -0.66 -0.32 -0.32 1.21 1.21 1.42 1.42 1.73 1.73 1.97 1.97
C_2: -1.06 -1.06 -0.89 -0.89 -0.53 -0.53 -0.49 -0.49 1.21 1.21 1.50 1.50 1.80 1.80 1.98 1.98
Y_2: -1.39 -1.37 -0.87 -0.81 -0.81 -0.80 -0.52 -0.51 1.31 1.32 1.37 1.51 1.60 1.61 1.79 1.93
0.5 of the way from Γ to Z: -1.24 -1.11 -1.07 -0.84 -0.77 -0.61 -0.33 -0.10 0.73 1.00 1.28 1.32 1.55 1.63 1.74 2.00
0.5 of the way from Z to D: -1.22 -1.22 -0.98 -0.98 -0.67 -0.67 -0.32 -0.32 0.91 0.91 1.36 1.36 1.68 1.68 1.88 1.88
0.5 of the way from D to B: -1.17 -0.92 -0.87 -0.74 -0.72 -0.67 -0.54 -0.30 1.00 1.22 1.30 1.41 1.45 1.74 1.80 1.94
0.5 of the way from B to Γ: -1.23 -1.02 -1.01 -0.87 -0.75 -0.55 -0.34 -0.13 0.75 1.16 1.26 1.42 1.60 1.71 1.77 1.82
0.5 of the way from Γ to A: -1.33 -1.17 -1.00 -0.79 -0.74 -0.56 -0.43 -0.25 1.08 1.16 1.30 1.39 1.49 1.62 1.74 1.88
0.5 of the way from A to E: -1.31 -1.27 -0.82 -0.79 -0.66 -0.64 -0.34 -0.31 1.21 1.28 1.38 1.40 1.67 1.69 1.82 1.88
0.5 of the way from E to Z: -1.18 -1.18 -0.87 -0.87 -0.65 -0.65 -0.32 -0.32 1.16 1.16 1.38 1.38 1.64 1.64 1.79 1.79
0.5 of the way from Z to C_2: -1.19 -1.19 -0.79 -0.79 -0.73 -0.73 -0.39 -0.39 1.14 1.14 1.48 1.48 1.64 1.64 1.86 1.86
0.5 of the way from C_2 to Y_2: -1.21 -1.21 -0.87 -0.83 -0.65 -0.65 -0.51 -0.50 1.23 1.27 1.40 1.46 1.78 1.79 1.85 1.94
0.5 of the way from Y_2 to Γ: -1.35 -1.16 -1.04 -0.71 -0.67 -0.65 -0.53 -0.38 1.08 1.19 1.32 1.39 1.50 1.71 1.74 1.96
The density of states per eV and atom, smeared by 0.1 eV, against the energy in eV from the valence top. An orbital's share counts only what lies in the atoms' spheres. Energies with no states are left out. Columns: total, Cl p, Ge s, Ge p, Sr s, Sr d.
-8.0: 0.01 0.00 0.00 0.00 0.00 0.00
-7.8: 0.18 0.00 0.08 0.00 0.01 0.00
-7.6: 0.42 0.01 0.20 0.00 0.01 0.00
-7.4: 0.75 0.01 0.37 0.00 0.01 0.01
-7.2: 0.77 0.01 0.39 0.00 0.01 0.01
-7.0: 0.12 0.01 0.05 0.00 0.00 0.00
-6.8: 0.67 0.22 0.02 0.00 0.01 0.01
-6.6: 1.58 0.54 0.03 0.00 0.01 0.02
-6.4: 1.63 0.58 0.02 0.00 0.01 0.03
-6.2: 0.69 0.25 0.01 0.00 0.00 0.01
-6.0: 0.73 0.27 0.00 0.00 0.00 0.01
-5.8: 0.73 0.29 0.00 0.00 0.00 0.01
-5.6: 0.57 0.23 0.00 0.00 0.00 0.01
-5.4: 0.02 0.01 0.00 0.00 0.00 0.00
-2.2: 0.02 0.00 0.00 0.00 0.00 0.00
-2.0: 0.50 0.00 0.00 0.09 0.04 0.03
-1.8: 0.92 0.01 0.00 0.16 0.07 0.06
-1.6: 0.50 0.01 0.00 0.09 0.04 0.04
-1.4: 0.43 0.00 0.00 0.08 0.02 0.03
-1.2: 0.65 0.01 0.00 0.13 0.03 0.06
-1.0: 0.75 0.00 0.00 0.16 0.02 0.07
-0.8: 1.05 0.00 0.00 0.23 0.02 0.11
-0.6: 0.87 0.00 0.00 0.20 0.01 0.10
-0.4: 0.68 0.00 0.00 0.15 0.00 0.09
-0.2: 0.26 0.00 0.00 0.06 0.00 0.03
0.0: 0.03 0.00 0.00 0.01 0.00 0.00
0.4: 0.01 0.00 0.00 0.00 0.00 0.00
0.6: 0.02 0.00 0.00 0.00 0.00 0.00
0.8: 0.07 0.00 0.00 0.00 0.00 0.01
1.0: 0.29 0.00 0.00 0.01 0.01 0.07
1.2: 0.87 0.01 0.00 0.02 0.02 0.24
1.4: 0.95 0.01 0.00 0.02 0.03 0.28
1.6: 0.84 0.01 0.00 0.02 0.02 0.27
1.8: 0.96 0.01 0.00 0.02 0.02 0.31
2.0: 0.99 0.01 0.00 0.02 0.03 0.33
2.2: 1.01 0.01 0.00 0.02 0.02 0.35
2.4: 0.95 0.01 0.01 0.02 0.02 0.32
2.6: 1.18 0.01 0.01 0.03 0.03 0.40
2.8: 0.97 0.01 0.01 0.02 0.02 0.34
3.0: 0.91 0.01 0.01 0.03 0.02 0.34
3.2: 0.91 0.01 0.01 0.02 0.02 0.35

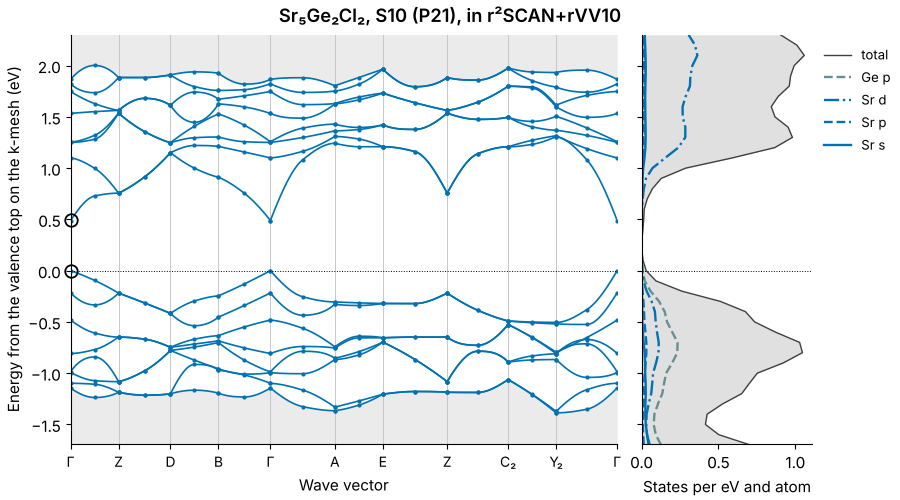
Bands and density of states of S10, in its cell of 18 atoms. The gap is 0.49 eV and direct. The valence top lies at Γ with most weight on Ge p, and the conduction bottom at Γ with most on Sr s. Dots are calculated levels and lines join them in order of energy; only 16 bands round the valence top were kept, and any others lie in the grey areas. Rings mark the band edges.

S11, an ordered state, has 54 atoms in the cell that was calculated.
Its relaxation, from the learned potential's structure, with the volume in Å³/atom, the pressure in GPa, the largest force in eV/Å and the energy in meV/atom above the last step's:
31.131 +0.18 0.088 +0.46
31.676 -0.25 0.089 +0.99
31.238 +0.04 0.025 0.00
Relaxed:
P1; a 9.425, b 11.709, c 16.235, α 90.6, β 98.2, γ 107.7
Sr 0.337 0.825 0.947
Sr 0.481 0.618 0.095
Sr 0.176 0.702 0.571
Sr 0.323 0.496 0.716
Sr 0.172 0.480 0.904
Sr 0.902 0.461 0.644
Sr 0.495 0.840 0.764
Sr 0.750 0.859 0.023
Sr 0.158 0.826 0.165
Sr 0.834 0.648 0.841
Sr 0.668 0.490 0.280
Sr 0.808 0.284 0.431
Sr 0.510 0.367 0.901
Sr 0.650 0.161 0.052
Sr 0.496 0.147 0.235
Sr 0.238 0.127 0.975
Sr 0.821 0.503 0.098
Sr 0.079 0.524 0.357
Sr 0.485 0.489 0.492
Sr 0.159 0.325 0.166
Sr 0.995 0.155 0.616
Sr 0.142 0.949 0.761
Sr 0.836 0.032 0.238
Sr 0.981 0.826 0.385
Sr 0.823 0.811 0.569
Sr 0.567 0.791 0.309
Sr 0.145 0.170 0.428
Sr 0.415 0.190 0.689
Sr 0.832 0.161 0.840
Sr 0.484 0.003 0.491
Ge 0.165 0.248 0.800
Ge 0.130 0.674 0.764
Ge 0.530 0.646 0.904
Ge 0.491 0.071 0.865
Ge 0.495 0.914 0.134
Ge 0.459 0.341 0.095
Ge 0.859 0.310 0.237
Ge 0.822 0.736 0.199
Ge 0.826 0.579 0.467
Ge 0.787 0.005 0.429
Ge 0.188 0.977 0.568
Ge 0.152 0.402 0.532
Cl 0.148 0.584 0.076
Cl 0.039 0.862 0.964
Cl 0.506 0.708 0.604
Cl 0.623 0.445 0.721
Cl 0.472 0.247 0.405
Cl 0.370 0.525 0.300
Cl 0.845 0.403 0.928
Cl 0.947 0.125 0.032
Cl 0.812 0.943 0.729
Cl 0.695 0.206 0.612
Cl 0.169 0.068 0.255
Cl 0.280 0.788 0.370
Sr has 5 or 6 Ge/Cl at 3.00–3.60 Å (uncounted ones from 3.64).
By those neighbours, the Sr polyhedra share corners, edges and faces with one another and form a three-dimensional network. All the bonds between cations and anions together form a three-dimensional network.

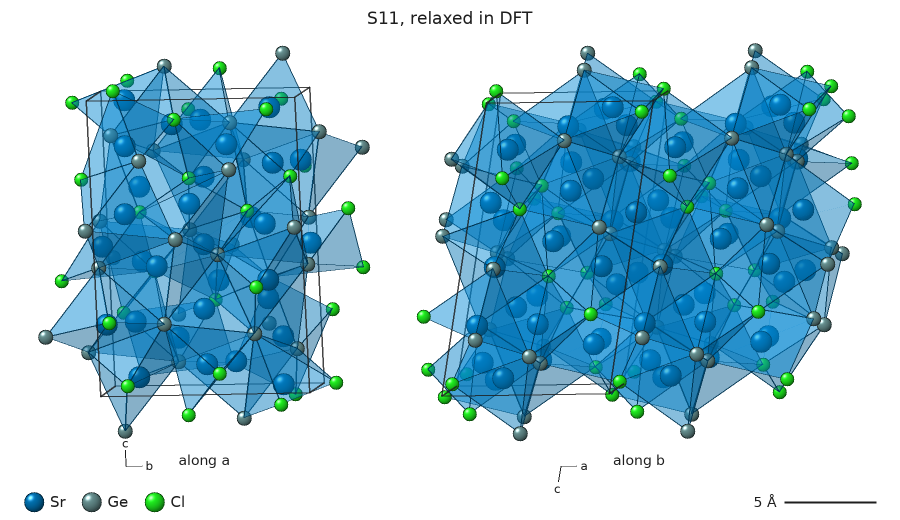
S11, relaxed in DFT, seen along a (left) and along b (right), with its conventional cell outlined. Polyhedra are drawn round Sr.

Volume 31.24 Å³/atom. Energy +5.9 meV/atom above DFT's lowest, where the learned potential had +3.2 above its own lowest of these.
On the final k-mesh, 3×2×2, the largest force is 0.062 eV/Å.
The gap is 0.50 eV, and direct.
The valence top lies at k = (0.000, 0.000, 0.000) in the calculated cell's axes, and is 62% Ge p, 29% Sr d and 5% Sr p. Its inverse masses along x, y and z are 3.99, 2.95 and 4.78 per electron mass.
The conduction bottom lies at k = (0.000, 0.000, 0.000) in the calculated cell's axes, and is 37% Sr s, 24% Ge s, 18% Sr d, 12% Cl s and 6% Ge p. Its inverse masses along x, y and z are 4.11, 5.86 and 6.84 per electron mass.
The relaxation and the bands in r²SCAN+rVV10 took 16489 s on 16 CPU cores (Intel(R) Xeon(R) Processor).
In our DFT code, on that code's own k-mesh, r²SCAN without rVV10 gives a gap of 0.53 eV and the hybrid with 10.0% exact exchange 0.87 eV. That share is 1/ε∞, with ε∞ = 10.03 from r²SCAN's linear response for S3, since this one's own ε∞ wasn't calculated. Adding the shift gives 0.83 eV.
The density of states per eV and atom, smeared by 0.1 eV, against the energy in eV from the valence top. An orbital's share counts only what lies in the atoms' spheres. Energies with no states are left out. Columns: total, Cl p, Ge s, Ge p, Sr s, Sr d.
-8.0: 0.02 0.00 0.01 0.00 0.00 0.00
-7.8: 0.22 0.00 0.10 0.00 0.01 0.00
-7.6: 0.47 0.01 0.22 0.00 0.01 0.01
-7.4: 0.81 0.01 0.40 0.00 0.01 0.01
-7.2: 0.64 0.01 0.33 0.00 0.00 0.01
-7.0: 0.10 0.02 0.03 0.00 0.00 0.00
-6.8: 0.66 0.22 0.01 0.00 0.01 0.01
-6.6: 1.46 0.50 0.03 0.00 0.01 0.02
-6.4: 1.89 0.67 0.02 0.00 0.01 0.03
-6.2: 0.84 0.31 0.01 0.00 0.00 0.01
-6.0: 0.62 0.24 0.00 0.00 0.00 0.01
-5.8: 0.76 0.30 0.00 0.00 0.00 0.01
-5.6: 0.38 0.15 0.00 0.00 0.00 0.00
-5.4: 0.02 0.01 0.00 0.00 0.00 0.00
-2.2: 0.06 0.00 0.00 0.01 0.01 0.00
-2.0: 0.69 0.01 0.00 0.12 0.06 0.04
-1.8: 0.81 0.01 0.00 0.14 0.06 0.05
-1.6: 0.46 0.00 0.00 0.09 0.03 0.03
-1.4: 0.43 0.00 0.00 0.09 0.02 0.04
-1.2: 0.69 0.01 0.00 0.14 0.03 0.07
-1.0: 0.87 0.00 0.00 0.18 0.02 0.09
-0.8: 0.99 0.00 0.00 0.22 0.01 0.11
-0.6: 0.81 0.00 0.00 0.19 0.01 0.10
-0.4: 0.63 0.00 0.00 0.14 0.00 0.08
-0.2: 0.21 0.00 0.00 0.05 0.00 0.03
0.0: 0.02 0.00 0.00 0.00 0.00 0.00
0.4: 0.01 0.00 0.00 0.00 0.00 0.00
0.6: 0.02 0.00 0.00 0.00 0.00 0.00
0.8: 0.06 0.00 0.00 0.00 0.00 0.01
1.0: 0.40 0.00 0.00 0.01 0.01 0.10
1.2: 0.96 0.01 0.00 0.02 0.03 0.28
1.4: 0.88 0.01 0.00 0.02 0.02 0.26
1.6: 0.83 0.01 0.00 0.02 0.02 0.26
1.8: 1.00 0.01 0.00 0.02 0.03 0.33
2.0: 1.05 0.01 0.00 0.02 0.03 0.35
2.2: 1.02 0.01 0.01 0.02 0.02 0.34
2.4: 1.05 0.01 0.01 0.02 0.02 0.36
2.6: 1.01 0.01 0.01 0.02 0.02 0.35
2.8: 0.98 0.01 0.01 0.03 0.02 0.35

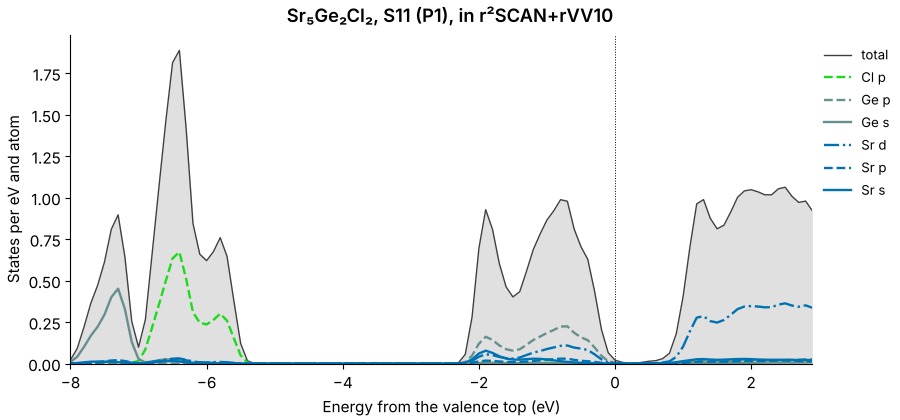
Density of states of S11, smeared by 0.1 eV. The gap on the k-mesh is 0.50 eV. The valence top has most weight on Ge p, and the conduction bottom on Sr s. No bands along a path were calculated for this cell of 54 atoms.

S16, an ordered state, has 36 atoms in the cell that was calculated.
Its relaxation, from the learned potential's structure, with the volume in Å³/atom, the pressure in GPa, the largest force in eV/Å and the energy in meV/atom above the last step's:
30.656 +0.23 0.078 +0.50
31.231 -0.33 0.073 +0.91
30.804 +0.04 0.029 0.00
Relaxed:
Iba2; a 7.454, b 18.084, c 16.453, α 90.0, β 90.0, γ 90.0
Sr 8c 0.333 0.877 0.252
Sr 8c 0.800 0.182 0.619
Sr 8c 0.803 0.072 0.885
Sr 4a 0.000 0.000 0.073
Sr 4b 0.500 0.000 0.045
Sr 8c 0.510 0.239 0.447
Ge 8c 0.747 0.347 0.569
Ge 8c 0.273 0.403 0.435
Cl 8c 0.798 0.286 0.294
Cl 8c 0.285 0.039 0.207
Sr has 5 or 6 Ge/Cl at 3.01–3.47 Å.
By those neighbours, the Sr polyhedra share corners, edges and faces with one another and form a three-dimensional network. All the bonds between cations and anions together form a three-dimensional network.

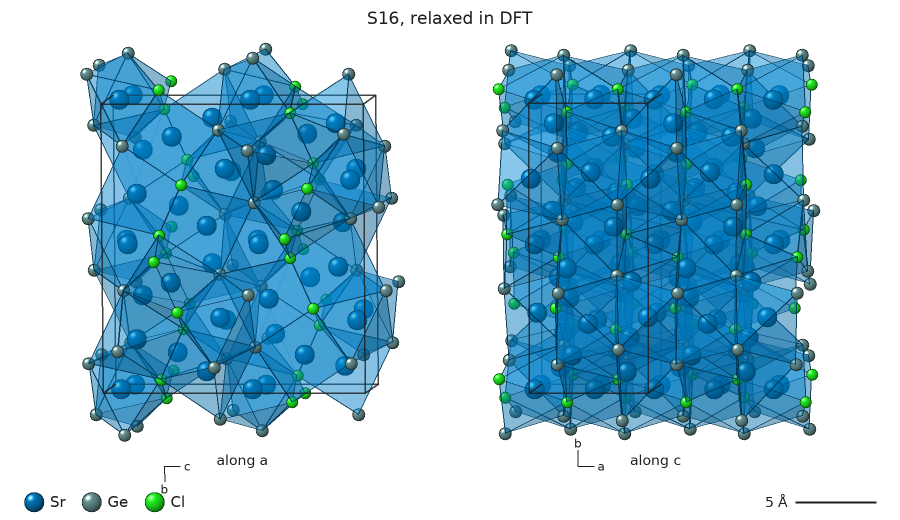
S16, relaxed in DFT, seen along a (left) and along c (right), with its conventional cell outlined. Polyhedra are drawn round Sr.

Volume 30.80 Å³/atom. Energy +3.7 meV/atom above DFT's lowest, where the learned potential had +3.9 above its own lowest of these.
On the final k-mesh, 4×2×2, the largest force is 0.064 eV/Å.
The gap is 0.61 eV, and the smallest direct one 0.71 eV.
The valence top lies at k = (0.000, 0.500, 0.500) in the calculated cell's axes, and is 56% Ge p, 35% Sr d and 5% Sr p. Its inverse masses along x, y and z are 3.70, 0.64 and 0.64 per electron mass.
The conduction bottom lies at k = (0.000, 0.000, 0.000) in the calculated cell's axes, and is 33% Sr s, 25% Sr d, 23% Ge s, 10% Cl s and 5% Ge p. Its inverse masses along x, y and z are 5.43, 4.71 and 2.58 per electron mass.
The relaxation and the bands in r²SCAN+rVV10 took 6922 s on 16 CPU cores (Intel(R) Xeon(R) Processor).
In our DFT code, on that code's own k-mesh, r²SCAN without rVV10 gives a gap of 0.64 eV and the hybrid with 10.0% exact exchange 0.97 eV. That share is 1/ε∞, with ε∞ = 10.03 from r²SCAN's linear response for S3, since this one's own ε∞ wasn't calculated. Adding the shift gives 0.94 eV.
The density of states per eV and atom, smeared by 0.1 eV, against the energy in eV from the valence top. An orbital's share counts only what lies in the atoms' spheres. Energies with no states are left out. Columns: total, Cl p, Ge s, Ge p, Sr s, Sr d.
-7.8: 0.10 0.00 0.04 0.00 0.00 0.00
-7.6: 0.36 0.01 0.16 0.00 0.01 0.00
-7.4: 0.67 0.02 0.31 0.00 0.01 0.01
-7.2: 0.89 0.02 0.43 0.00 0.01 0.02
-7.0: 0.35 0.05 0.11 0.00 0.00 0.01
-6.8: 0.95 0.30 0.04 0.00 0.01 0.02
-6.6: 1.04 0.35 0.02 0.00 0.01 0.02
-6.4: 1.53 0.54 0.02 0.00 0.01 0.03
-6.2: 0.83 0.30 0.01 0.00 0.00 0.01
-6.0: 0.49 0.19 0.00 0.00 0.00 0.01
-5.8: 0.88 0.34 0.00 0.00 0.00 0.01
-5.6: 0.71 0.29 0.00 0.00 0.00 0.01
-5.4: 0.07 0.03 0.00 0.00 0.00 0.00
-2.2: 0.01 0.00 0.00 0.00 0.00 0.00
-2.0: 0.28 0.00 0.00 0.05 0.03 0.02
-1.8: 0.90 0.01 0.00 0.16 0.08 0.05
-1.6: 0.62 0.01 0.00 0.11 0.05 0.04
-1.4: 0.38 0.00 0.00 0.07 0.02 0.03
-1.2: 0.56 0.01 0.00 0.11 0.03 0.05
-1.0: 0.83 0.01 0.00 0.17 0.03 0.08
-0.8: 0.96 0.00 0.00 0.21 0.02 0.10
-0.6: 0.98 0.00 0.00 0.22 0.01 0.12
-0.4: 0.66 0.00 0.00 0.15 0.00 0.08
-0.2: 0.40 0.00 0.00 0.09 0.00 0.05
0.0: 0.07 0.00 0.00 0.02 0.00 0.01
0.6: 0.01 0.00 0.00 0.00 0.00 0.00
0.8: 0.04 0.00 0.00 0.00 0.00 0.01
1.0: 0.28 0.00 0.00 0.01 0.01 0.07
1.2: 0.65 0.01 0.00 0.01 0.02 0.18
1.4: 0.89 0.01 0.00 0.02 0.02 0.28
1.6: 0.79 0.01 0.00 0.01 0.02 0.26
1.8: 0.84 0.01 0.00 0.02 0.02 0.28
2.0: 0.99 0.01 0.01 0.02 0.03 0.33
2.2: 0.92 0.01 0.01 0.02 0.03 0.30
2.4: 0.95 0.01 0.01 0.02 0.03 0.32
2.6: 0.93 0.01 0.01 0.02 0.02 0.32
2.8: 1.05 0.01 0.01 0.03 0.03 0.37
3.0: 1.07 0.01 0.01 0.02 0.03 0.39
3.2: 1.08 0.01 0.01 0.03 0.03 0.42

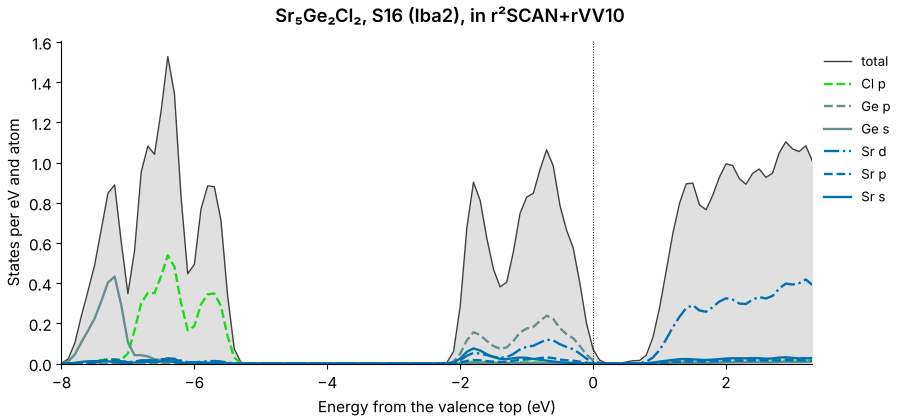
Density of states of S16, smeared by 0.1 eV. The gap on the k-mesh is 0.61 eV. The valence top has most weight on Ge p, and the conduction bottom on Sr s. No bands along a path were calculated for this cell of 36 atoms.

S17, an ordered state, has 54 atoms in the cell that was calculated.
Its relaxation, from the learned potential's structure, with the volume in Å³/atom, the pressure in GPa, the largest force in eV/Å and the energy in meV/atom above the last step's:
30.898 +0.23 0.080 +1.49
31.376 -0.20 0.074 +1.76
30.955 +0.10 0.053 +0.86
31.055 0.00 0.075 +0.78
31.045 -0.05 0.040 +0.56
30.986 -0.03 0.065 +0.29
30.932 +0.04 0.099 +0.26
30.930 +0.05 0.097 +0.19
30.943 +0.05 0.043 +0.07
30.967 +0.04 0.040 +0.01
30.990 +0.04 0.021 0.00
Relaxed:
P1; a 7.490, b 9.052, c 24.957, α 90.0, β 81.5, γ 89.7
Sr 0.069 0.499 0.996
Sr 0.567 0.003 0.997
Sr 0.103 0.111 0.907
Sr 0.598 0.889 0.753
Sr 0.614 0.388 0.907
Sr 0.061 0.618 0.750
Sr 0.818 0.771 0.870
Sr 0.318 0.726 0.865
Sr 0.866 0.228 0.786
Sr 0.361 0.277 0.794
Sr 0.573 0.504 0.662
Sr 0.240 0.007 0.661
Sr 0.740 0.119 0.574
Sr 0.234 0.892 0.419
Sr 0.153 0.392 0.574
Sr 0.823 0.620 0.419
Sr 0.472 0.753 0.526
Sr 0.962 0.757 0.545
Sr 0.500 0.257 0.467
Sr 0.009 0.254 0.448
Sr 0.404 0.507 0.332
Sr 0.738 0.005 0.331
Sr 0.313 0.118 0.243
Sr 0.022 0.888 0.085
Sr 0.854 0.390 0.240
Sr 0.513 0.612 0.085
Sr 0.155 0.728 0.206
Sr 0.658 0.778 0.198
Sr 0.188 0.271 0.123
Sr 0.684 0.226 0.129
Ge 0.050 0.445 0.873
Ge 0.629 0.557 0.784
Ge 0.558 0.058 0.873
Ge 0.127 0.945 0.785
Ge 0.730 0.451 0.540
Ge 0.242 0.560 0.453
Ge 0.201 0.060 0.540
Ge 0.771 0.951 0.452
Ge 0.415 0.445 0.208
Ge 0.933 0.557 0.119
Ge 0.916 0.057 0.209
Ge 0.425 0.945 0.119
Cl 0.181 0.332 0.692
Cl 0.004 0.824 0.967
Cl 0.617 0.179 0.692
Cl 0.497 0.677 0.966
Cl 0.760 0.335 0.361
Cl 0.626 0.834 0.632
Cl 0.339 0.178 0.361
Cl 0.205 0.677 0.632
Cl 0.457 0.327 0.024
Cl 0.379 0.833 0.300
Cl 0.952 0.175 0.026
Cl 0.817 0.680 0.300
Sr has 5 or 6 Ge/Cl at 2.99–3.54 Å (uncounted ones from 3.57).
By those neighbours, the Sr polyhedra share corners, edges and faces with one another and form a three-dimensional network. All the bonds between cations and anions together form a three-dimensional network.

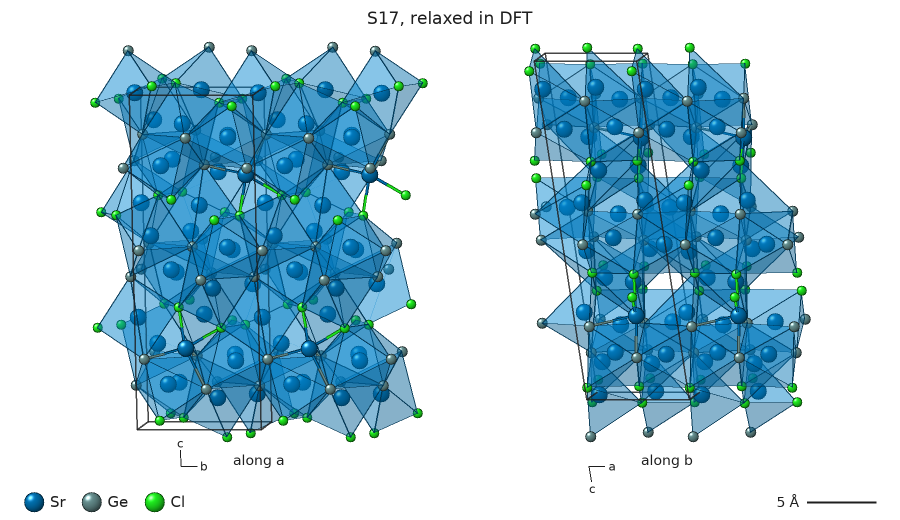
S17, relaxed in DFT, seen along a (left) and along b (right), with its conventional cell outlined. Polyhedra are drawn round Sr where four to nine neighbours enclose it.

Volume 30.99 Å³/atom. Energy +5.4 meV/atom above DFT's lowest, where the learned potential had +4.0 above its own lowest of these.
On the final k-mesh, 3×3×1, the largest force is 0.047 eV/Å.
The gap is 0.59 eV, and direct.
The valence top lies at k = (0.000, 0.000, 0.000) in the calculated cell's axes, and is 57% Ge p, 34% Sr d and 5% Sr p. Its inverse masses along x, y and z are 4.70, 0.68 and -0.24 per electron mass.
The conduction bottom lies at k = (0.000, 0.000, 0.000) in the calculated cell's axes, and is 32% Sr s, 26% Sr d, 22% Ge s, 9% Cl s and 8% Ge p. Its inverse masses along x, y and z are 5.83, 4.47 and 2.34 per electron mass.
The relaxation and the bands in r²SCAN+rVV10 took 20555 s on 16 CPU cores (AMD EPYC).
In our DFT code, on that code's own k-mesh, r²SCAN without rVV10 gives a gap of 0.62 eV and the hybrid with 10.0% exact exchange 0.95 eV. That share is 1/ε∞, with ε∞ = 10.03 from r²SCAN's linear response for S3, since this one's own ε∞ wasn't calculated. Adding the shift gives 0.92 eV.
The density of states per eV and atom, smeared by 0.1 eV, against the energy in eV from the valence top. An orbital's share counts only what lies in the atoms' spheres. Energies with no states are left out. Columns: total, Cl p, Ge s, Ge p, Sr s, Sr d.
-7.8: 0.09 0.00 0.04 0.00 0.00 0.00
-7.6: 0.37 0.01 0.17 0.00 0.01 0.00
-7.4: 0.62 0.02 0.29 0.00 0.01 0.01
-7.2: 0.91 0.03 0.43 0.00 0.01 0.02
-7.0: 0.46 0.07 0.13 0.00 0.00 0.01
-6.8: 0.87 0.27 0.04 0.00 0.01 0.01
-6.6: 1.08 0.36 0.02 0.00 0.01 0.02
-6.4: 1.53 0.54 0.02 0.00 0.01 0.03
-6.2: 0.73 0.26 0.01 0.00 0.00 0.01
-6.0: 0.56 0.21 0.00 0.00 0.00 0.01
-5.8: 0.85 0.33 0.00 0.00 0.00 0.01
-5.6: 0.70 0.28 0.00 0.00 0.00 0.01
-5.4: 0.12 0.05 0.00 0.00 0.00 0.00
-2.2: 0.01 0.00 0.00 0.00 0.00 0.00
-2.0: 0.26 0.00 0.00 0.04 0.02 0.01
-1.8: 0.86 0.01 0.00 0.15 0.07 0.05
-1.6: 0.64 0.01 0.00 0.12 0.05 0.04
-1.4: 0.44 0.00 0.00 0.08 0.03 0.03
-1.2: 0.57 0.01 0.00 0.12 0.02 0.05
-1.0: 0.78 0.01 0.00 0.16 0.03 0.08
-0.8: 0.95 0.00 0.00 0.21 0.02 0.10
-0.6: 0.97 0.00 0.00 0.22 0.01 0.11
-0.4: 0.64 0.00 0.00 0.14 0.00 0.08
-0.2: 0.45 0.00 0.00 0.10 0.00 0.05
0.0: 0.10 0.00 0.00 0.02 0.00 0.01
0.6: 0.02 0.00 0.00 0.00 0.00 0.00
0.8: 0.07 0.00 0.00 0.00 0.00 0.01
1.0: 0.23 0.00 0.00 0.01 0.01 0.06
1.2: 0.56 0.01 0.00 0.01 0.02 0.15
1.4: 0.89 0.01 0.00 0.02 0.02 0.27
1.6: 0.95 0.01 0.00 0.02 0.02 0.30
1.8: 0.87 0.01 0.01 0.02 0.02 0.28
2.0: 0.89 0.01 0.00 0.02 0.02 0.30
2.2: 0.96 0.01 0.01 0.02 0.02 0.33
2.4: 0.92 0.01 0.00 0.02 0.02 0.32
2.6: 1.01 0.01 0.01 0.03 0.03 0.35
2.8: 1.02 0.01 0.01 0.02 0.03 0.36
3.0: 0.98 0.01 0.01 0.02 0.03 0.36

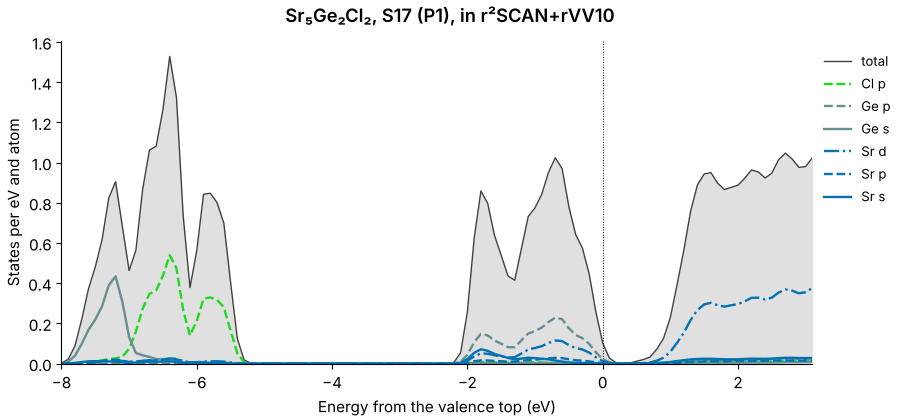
Density of states of S17, smeared by 0.1 eV. The gap on the k-mesh is 0.59 eV. The valence top has most weight on Ge p, and the conduction bottom on Sr s. No bands along a path were calculated for this cell of 54 atoms.

S207, an ordered state, has 18 atoms in the cell that was calculated.
Relaxed:
P21/m; a 8.165, b 4.697, c 14.601, α 90.0, β 93.8, γ 90.0
Sr 2e 0.640 0.750 0.571
Sr 2e 0.173 0.750 0.224
Sr 2e 0.570 0.250 0.188
Sr 2e 0.816 0.750 0.025
Sr 2e 0.847 0.250 0.367
Ge 2e 0.962 0.250 0.153
Ge 2e 0.438 0.250 0.655
Cl 2e 0.914 0.250 0.576
Cl 2e 0.418 0.750 0.069
Sr has 5 or 6 Ge/Cl at 3.05–3.53 Å.
By those neighbours, the Sr polyhedra share corners, edges and faces with one another and form a three-dimensional network. All the bonds between cations and anions together form a three-dimensional network.
Volume 31.04 Å³/atom. Energy +36.9 meV/atom above DFT's lowest, where the learned potential had +36.5 above its own lowest of these.
On the final k-mesh, 5×3×2, the largest force is 0.029 eV/Å.
The gap is 0.40 eV, and the smallest direct one 0.43 eV.
The valence top lies at A, and is 62% Ge p, 32% Sr d and 4% Sr p. Its inverse masses along x, y and z are 0.13, 2.46 and 0.32 per electron mass.
The conduction bottom lies at Γ, and is 81% Sr d, 8% Sr s and 4% Ge p. Its inverse masses along x, y and z are 1.35, 6.38 and 1.57 per electron mass.
The relaxation and the bands in r²SCAN+rVV10 took 1420 s on 16 CPU cores (AMD EPYC).
In our DFT code, on that code's own k-mesh, r²SCAN without rVV10 gives a gap of 0.44 eV and the hybrid with 10.0% exact exchange 0.85 eV. That share is 1/ε∞, with ε∞ = 10.03 from r²SCAN's linear response for S3, since this one's own ε∞ wasn't calculated. Adding the shift gives 0.81 eV.

S3, an ordered state of polymorph S1, has 36 atoms in the cell that was calculated.
Its relaxation, from the learned potential's structure, with the volume in Å³/atom, the pressure in GPa, the largest force in eV/Å and the energy in meV/atom above the last step's:
31.030 +0.23 0.083 +4.36
31.608 -0.29 0.079 +4.85
31.097 +0.05 0.027 +3.43
31.045 -0.05 0.065 +2.89
30.997 -0.13 0.085 +2.18
30.951 -0.08 0.105 +1.54
31.107 -0.23 0.099 +1.03
30.958 +0.06 0.058 +0.25
30.919 +0.03 0.045 +0.22
30.955 +0.03 0.019 0.00
Relaxed:
P21/c; a 7.562, b 9.083, c 16.224, α 90.0, β 90.1, γ 90.0
Sr 4e 0.801 0.114 0.383
Sr 4e 0.800 0.613 0.617
Sr 4e 0.999 0.750 0.925
Sr 4e 0.501 0.251 0.043
Sr 4e 0.345 0.500 0.750
Ge 4e 0.234 0.445 0.933
Ge 4e 0.234 0.945 0.067
Cl 4e 0.292 0.329 0.204
Cl 4e 0.291 0.829 0.796
Sr has 5 or 6 Ge/Cl at 3.03–3.46 Å.
By those neighbours, the Sr polyhedra share corners, edges and faces with one another and form a three-dimensional network. All the bonds between cations and anions together form a three-dimensional network.

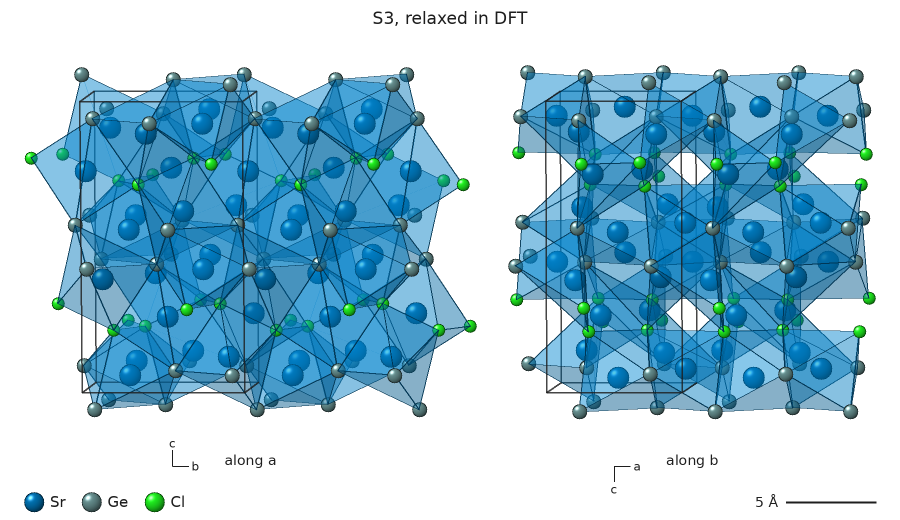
S3, relaxed in DFT, seen along a (left) and along b (right), with its conventional cell outlined. Polyhedra are drawn round Sr.

Volume 30.96 Å³/atom. Energy 0.0 meV/atom above DFT's lowest, where the learned potential had +1.3 above its own lowest of these.
On the final k-mesh, 3×3×2, the largest force is 0.051 eV/Å.
The gap is 0.40 eV, and direct.
The valence top lies at k = (0.000, 0.000, 0.000) in the calculated cell's axes, and is 59% Ge p, 31% Sr d and 5% Sr p. Its inverse masses along x, y and z are 5.56, 0.99 and 1.23 per electron mass.
The conduction bottom lies at k = (0.000, 0.000, 0.000) in the calculated cell's axes, and is 30% Sr d, 30% Sr s, 21% Ge s, 8% Cl s and 7% Ge p. Its inverse masses along x, y and z are 5.40, 4.99 and 2.10 per electron mass.
The relaxation and the bands in r²SCAN+rVV10 took 18058 s on 16 CPU cores (Intel(R) Xeon(R) Processor).
In our DFT code, on that code's own k-mesh, r²SCAN without rVV10 gives a gap of 0.43 eV and the hybrid with 10.0% exact exchange 0.78 eV. That share is 1/ε∞, with ε∞ = 10.03 from r²SCAN's linear response for this state. Adding the shift gives 0.75 eV.
The bands nearest the valence top, in eV from it:
Γ: -0.82 -0.78 -0.63 -0.49 -0.45 -0.25 -0.22 0.00 0.40 0.67 0.79 1.14 1.21 1.22 1.37 1.37
Z: -0.84 -0.84 -0.73 -0.73 -0.43 -0.43 -0.25 -0.25 0.78 0.78 0.84 0.84 1.32 1.32 1.35 1.35
D: -0.73 -0.73 -0.73 -0.73 -0.36 -0.36 -0.36 -0.36 0.89 0.89 0.89 0.89 1.21 1.21 1.22 1.22
B: -0.81 -0.81 -0.55 -0.55 -0.35 -0.35 -0.13 -0.13 0.58 0.58 1.00 1.00 1.26 1.26 1.47 1.47
A: -0.83 -0.83 -0.81 -0.81 -0.65 -0.65 -0.33 -0.33 1.02 1.02 1.10 1.10 1.34 1.34 1.43 1.43
E: -0.73 -0.73 -0.73 -0.73 -0.42 -0.42 -0.41 -0.41 1.14 1.14 1.14 1.14 1.41 1.41 1.42 1.42
C_2: -0.76 -0.76 -0.69 -0.69 -0.54 -0.54 -0.32 -0.32 1.12 1.12 1.15 1.15 1.36 1.36 1.54 1.54
Y_2: -0.81 -0.79 -0.73 -0.68 -0.67 -0.55 -0.54 -0.19 0.99 1.00 1.05 1.10 1.38 1.43 1.46 1.47
0.2 of the way from Γ to Z: -0.81 -0.80 -0.61 -0.52 -0.44 -0.34 -0.26 -0.02 0.48 0.68 0.81 1.15 1.16 1.26 1.34 1.40
0.4 of the way from Γ to Z: -0.82 -0.80 -0.62 -0.57 -0.57 -0.41 -0.29 -0.06 0.60 0.71 0.84 1.08 1.18 1.29 1.30 1.45
0.6 of the way from Γ to Z: -0.88 -0.86 -0.76 -0.69 -0.53 -0.36 -0.33 -0.12 0.67 0.75 0.87 0.98 1.28 1.28 1.31 1.43
0.8 of the way from Γ to Z: -0.86 -0.84 -0.79 -0.70 -0.48 -0.38 -0.31 -0.18 0.71 0.80 0.87 0.87 1.29 1.33 1.37 1.37
0.2 of the way from Z to D: -0.82 -0.82 -0.73 -0.73 -0.42 -0.42 -0.26 -0.26 0.79 0.79 0.85 0.85 1.31 1.31 1.34 1.34
0.4 of the way from Z to D: -0.79 -0.79 -0.72 -0.72 -0.42 -0.42 -0.27 -0.27 0.81 0.81 0.86 0.86 1.28 1.28 1.31 1.31
0.6 of the way from Z to D: -0.76 -0.76 -0.72 -0.72 -0.41 -0.41 -0.30 -0.30 0.83 0.83 0.88 0.88 1.25 1.25 1.27 1.27
0.8 of the way from Z to D: -0.74 -0.74 -0.73 -0.73 -0.39 -0.39 -0.33 -0.33 0.87 0.87 0.89 0.89 1.22 1.22 1.23 1.23
0.2 of the way from D to B: -0.76 -0.76 -0.72 -0.72 -0.42 -0.42 -0.30 -0.30 0.82 0.82 0.97 0.97 1.19 1.19 1.23 1.23
0.4 of the way from D to B: -0.74 -0.74 -0.73 -0.73 -0.47 -0.47 -0.24 -0.24 0.77 0.77 1.04 1.04 1.17 1.17 1.25 1.25
0.6 of the way from D to B: -0.77 -0.77 -0.57 -0.57 -0.51 -0.51 -0.19 -0.19 0.69 0.69 1.03 1.03 1.20 1.20 1.32 1.32
0.8 of the way from D to B: -0.80 -0.80 -0.54 -0.54 -0.42 -0.42 -0.15 -0.15 0.62 0.62 1.01 1.01 1.24 1.24 1.42 1.42
0.2 of the way from B to Γ: -0.81 -0.80 -0.58 -0.53 -0.40 -0.32 -0.17 -0.09 0.54 0.61 0.94 1.06 1.23 1.29 1.42 1.46
0.4 of the way from B to Γ: -0.81 -0.79 -0.60 -0.50 -0.43 -0.28 -0.20 -0.06 0.49 0.64 0.88 1.11 1.21 1.31 1.33 1.43
0.6 of the way from B to Γ: -0.81 -0.79 -0.62 -0.47 -0.46 -0.25 -0.23 -0.03 0.45 0.65 0.84 1.14 1.20 1.27 1.34 1.40
0.8 of the way from B to Γ: -0.82 -0.78 -0.62 -0.48 -0.46 -0.24 -0.23 -0.01 0.41 0.66 0.80 1.14 1.22 1.22 1.36 1.38
0.2 of the way from Γ to A: -0.81 -0.80 -0.61 -0.53 -0.44 -0.37 -0.26 -0.14 0.53 0.69 0.90 1.17 1.23 1.25 1.37 1.39
0.4 of the way from Γ to A: -0.84 -0.77 -0.69 -0.59 -0.49 -0.43 -0.41 -0.31 0.72 0.76 1.08 1.23 1.25 1.31 1.37 1.44
0.6 of the way from Γ to A: -0.84 -0.78 -0.77 -0.62 -0.58 -0.53 -0.43 -0.35 0.85 0.87 1.15 1.23 1.29 1.30 1.40 1.43
0.8 of the way from Γ to A: -0.82 -0.80 -0.78 -0.72 -0.64 -0.58 -0.41 -0.32 0.96 0.97 1.12 1.16 1.32 1.34 1.43 1.44
0.2 of the way from A to E: -0.83 -0.83 -0.77 -0.77 -0.64 -0.64 -0.33 -0.33 1.02 1.02 1.11 1.11 1.34 1.34 1.45 1.45
0.4 of the way from A to E: -0.81 -0.81 -0.73 -0.73 -0.60 -0.60 -0.34 -0.34 1.03 1.03 1.12 1.12 1.35 1.35 1.48 1.48
0.6 of the way from A to E: -0.78 -0.78 -0.71 -0.71 -0.53 -0.53 -0.36 -0.36 1.05 1.05 1.15 1.15 1.37 1.37 1.47 1.47
0.8 of the way from A to E: -0.76 -0.76 -0.71 -0.71 -0.47 -0.47 -0.38 -0.38 1.10 1.10 1.16 1.16 1.40 1.40 1.44 1.44
0.2 of the way from E to Z: -0.77 -0.77 -0.71 -0.71 -0.52 -0.52 -0.34 -0.34 1.08 1.08 1.14 1.14 1.39 1.39 1.45 1.45
0.4 of the way from E to Z: -0.79 -0.79 -0.71 -0.71 -0.63 -0.63 -0.29 -0.29 1.00 1.00 1.09 1.09 1.35 1.35 1.44 1.44
0.6 of the way from E to Z: -0.83 -0.83 -0.75 -0.75 -0.63 -0.63 -0.26 -0.26 0.94 0.94 0.99 0.99 1.30 1.30 1.46 1.46
0.8 of the way from E to Z: -0.83 -0.83 -0.73 -0.73 -0.52 -0.52 -0.24 -0.24 0.82 0.82 0.90 0.90 1.30 1.30 1.40 1.40
0.2 of the way from Z to C_2: -0.85 -0.85 -0.73 -0.73 -0.52 -0.52 -0.24 -0.24 0.82 0.82 0.90 0.90 1.32 1.32 1.41 1.41
0.4 of the way from Z to C_2: -0.84 -0.84 -0.75 -0.75 -0.63 -0.63 -0.25 -0.25 0.93 0.93 0.98 0.98 1.33 1.33 1.43 1.43
0.6 of the way from Z to C_2: -0.80 -0.80 -0.69 -0.69 -0.67 -0.67 -0.28 -0.28 1.00 1.00 1.10 1.10 1.34 1.34 1.41 1.41
0.8 of the way from Z to C_2: -0.78 -0.78 -0.69 -0.69 -0.58 -0.58 -0.31 -0.31 1.08 1.08 1.15 1.15 1.35 1.35 1.47 1.47
0.2 of the way from C_2 to Y_2: -0.77 -0.71 -0.70 -0.69 -0.56 -0.53 -0.38 -0.28 1.08 1.09 1.13 1.22 1.33 1.40 1.45 1.54
0.4 of the way from C_2 to Y_2: -0.78 -0.72 -0.71 -0.67 -0.62 -0.53 -0.44 -0.24 1.03 1.07 1.13 1.20 1.33 1.41 1.46 1.52
0.6 of the way from C_2 to Y_2: -0.78 -0.73 -0.71 -0.70 -0.65 -0.53 -0.50 -0.21 1.01 1.05 1.10 1.12 1.34 1.44 1.49 1.49
0.8 of the way from C_2 to Y_2: -0.79 -0.78 -0.73 -0.69 -0.66 -0.54 -0.54 -0.20 1.00 1.02 1.05 1.11 1.36 1.45 1.47 1.48
0.2 of the way from Y_2 to Γ: -0.80 -0.80 -0.74 -0.71 -0.62 -0.56 -0.50 -0.22 0.94 0.96 1.10 1.11 1.32 1.40 1.45 1.46
0.4 of the way from Y_2 to Γ: -0.84 -0.77 -0.73 -0.65 -0.59 -0.56 -0.39 -0.30 0.85 0.88 1.15 1.19 1.20 1.38 1.42 1.42
0.6 of the way from Y_2 to Γ: -0.83 -0.76 -0.73 -0.61 -0.53 -0.40 -0.38 -0.29 0.71 0.77 1.04 1.21 1.22 1.34 1.40 1.43
0.8 of the way from Y_2 to Γ: -0.81 -0.80 -0.62 -0.54 -0.43 -0.38 -0.25 -0.13 0.53 0.70 0.89 1.16 1.22 1.25 1.39 1.39
The density of states per eV and atom, smeared by 0.1 eV, against the energy in eV from the valence top. An orbital's share counts only what lies in the atoms' spheres. Energies with no states are left out. Columns: total, Cl p, Ge s, Ge p, Sr s, Sr d.
-8.0: 0.03 0.00 0.01 0.00 0.00 0.00
-7.8: 0.27 0.01 0.12 0.00 0.01 0.00
-7.6: 0.51 0.02 0.23 0.00 0.01 0.01
-7.4: 0.90 0.03 0.41 0.00 0.01 0.02
-7.2: 0.68 0.07 0.25 0.00 0.01 0.01
-7.0: 0.92 0.28 0.06 0.00 0.01 0.02
-6.8: 1.10 0.36 0.03 0.00 0.01 0.02
-6.6: 1.18 0.41 0.02 0.00 0.01 0.02
-6.4: 1.04 0.38 0.01 0.00 0.01 0.02
-6.2: 0.37 0.14 0.00 0.00 0.00 0.01
-6.0: 0.97 0.37 0.01 0.00 0.00 0.01
-5.8: 0.61 0.25 0.00 0.00 0.00 0.01
-5.6: 0.29 0.12 0.00 0.00 0.00 0.00
-5.4: 0.01 0.00 0.00 0.00 0.00 0.00
-2.2: 0.07 0.00 0.00 0.01 0.01 0.00
-2.0: 0.64 0.01 0.00 0.11 0.05 0.04
-1.8: 0.77 0.01 0.00 0.14 0.06 0.05
-1.6: 0.55 0.01 0.00 0.10 0.04 0.04
-1.4: 0.46 0.00 0.00 0.09 0.02 0.04
-1.2: 0.73 0.01 0.00 0.15 0.03 0.07
-1.0: 0.93 0.01 0.00 0.20 0.02 0.10
-0.8: 1.06 0.00 0.00 0.24 0.01 0.12
-0.6: 0.66 0.00 0.00 0.15 0.00 0.08
-0.4: 0.46 0.00 0.00 0.10 0.00 0.05
-0.2: 0.27 0.00 0.00 0.06 0.00 0.03
0.0: 0.04 0.00 0.00 0.01 0.00 0.00
0.4: 0.02 0.00 0.00 0.00 0.00 0.00
0.6: 0.07 0.00 0.00 0.00 0.00 0.01
0.8: 0.26 0.00 0.00 0.01 0.01 0.06
1.0: 0.49 0.01 0.00 0.01 0.01 0.13
1.2: 0.64 0.01 0.00 0.01 0.01 0.19
1.4: 0.87 0.01 0.00 0.01 0.02 0.28
1.6: 0.90 0.01 0.01 0.02 0.02 0.28
1.8: 0.79 0.01 0.00 0.02 0.02 0.26
2.0: 0.85 0.01 0.01 0.02 0.02 0.29
2.2: 0.78 0.01 0.01 0.02 0.02 0.26
2.4: 0.95 0.01 0.01 0.02 0.03 0.33
2.6: 1.01 0.01 0.01 0.02 0.03 0.36
2.8: 1.02 0.01 0.01 0.03 0.03 0.37
3.0: 1.00 0.01 0.01 0.02 0.04 0.36
3.2: 1.15 0.01 0.01 0.03 0.03 0.45
3.4: 1.05 0.01 0.01 0.03 0.03 0.42
3.6: 0.97 0.01 0.01 0.02 0.03 0.39
3.8: 1.14 0.02 0.02 0.02 0.04 0.47
4.0: 1.19 0.02 0.02 0.02 0.03 0.52
4.2: 1.17 0.02 0.02 0.02 0.03 0.53
4.4: 1.17 0.02 0.01 0.02 0.03 0.55
4.6: 1.15 0.02 0.02 0.03 0.02 0.56
4.8: 1.18 0.02 0.02 0.02 0.03 0.59

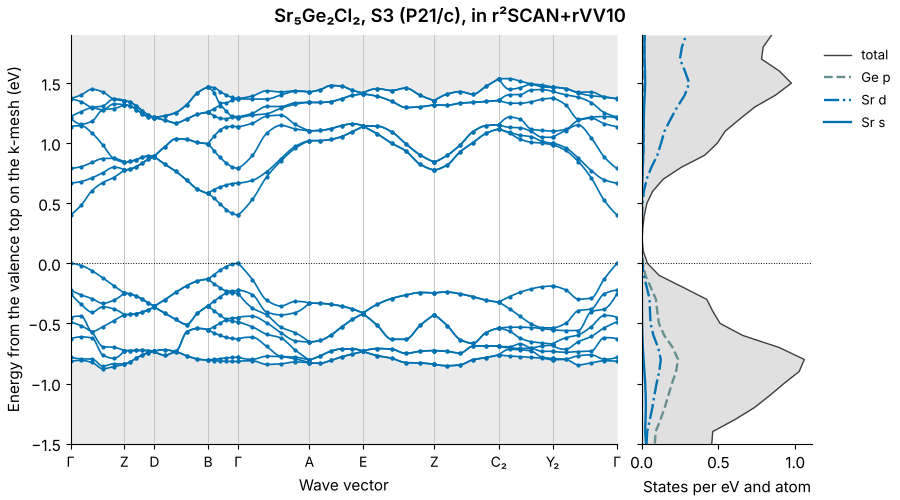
Bands and density of states of S3, in its cell of 36 atoms. The gap is 0.40 eV and direct. The valence top lies at Γ with most weight on Ge p, and the conduction bottom at Γ with most on Sr d. Dots are calculated levels and lines join them in order of energy; only 16 bands round the valence top were kept, and any others lie in the grey areas.

S4, an ordered state of polymorph S10, has 36 atoms in the cell that was calculated.
Its relaxation, from the learned potential's structure, with the volume in Å³/atom, the pressure in GPa, the largest force in eV/Å and the energy in meV/atom above the last step's:
31.169 +0.22 0.080 +0.49
31.652 -0.20 0.082 +0.94
31.323 +0.03 0.025 0.00
Relaxed:
P21/c; a 16.715, b 8.949, c 7.555, α 90.0, β 93.8, γ 90.0
Sr 4e 0.059 0.280 0.014
Sr 4e 0.250 0.511 0.277
Sr 4e 0.449 0.777 0.990
Sr 4e 0.380 0.389 0.797
Sr 4e 0.113 0.890 0.205
Ge 4e 0.433 0.444 0.222
Ge 4e 0.065 0.559 0.278
Cl 4e 0.289 0.833 0.149
Cl 4e 0.204 0.180 0.283
Sr has 5 or 6 Ge/Cl at 3.00–3.52 Å.
By those neighbours, the Sr polyhedra share corners, edges and faces with one another and form a three-dimensional network. All the bonds between cations and anions together form a three-dimensional network.

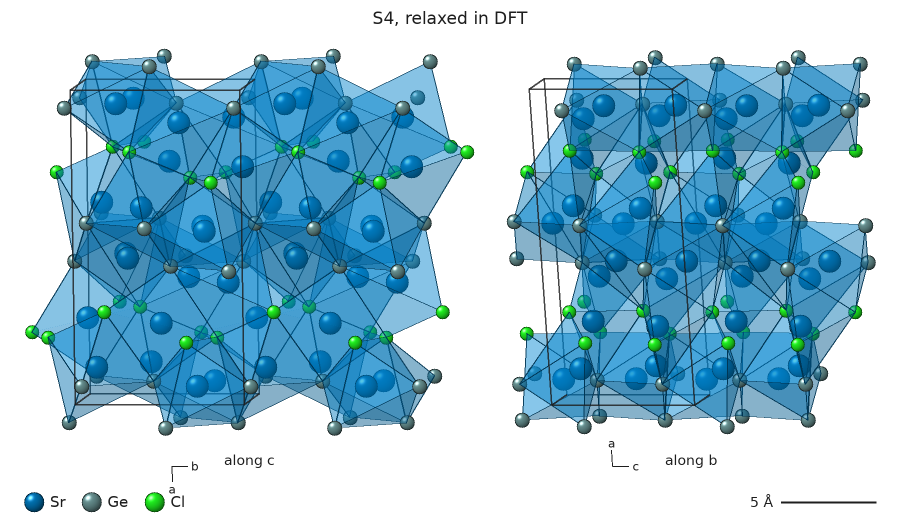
S4, relaxed in DFT, seen along c (left) and along b (right), with its conventional cell outlined. Polyhedra are drawn round Sr.

Volume 31.32 Å³/atom. Energy +5.7 meV/atom above DFT's lowest, where the learned potential had +1.9 above its own lowest of these.
On the final k-mesh, 3×3×2, the largest force is 0.074 eV/Å.
The gap is 0.49 eV, and direct.
The valence top lies at k = (0.000, 0.000, 0.000) in the calculated cell's axes, and is 60% Ge p, 31% Sr d and 6% Sr p. Its inverse masses along x, y and z are 0.99, 0.88 and 8.18 per electron mass.
The conduction bottom lies at k = (0.000, 0.000, 0.000) in the calculated cell's axes, and is 35% Sr s, 24% Ge s, 21% Sr d, 11% Cl s and 6% Ge p. Its inverse masses along x, y and z are 2.88, 4.56 and 7.92 per electron mass.
The relaxation and the bands in r²SCAN+rVV10 took 7329 s on 16 CPU cores (Intel(R) Xeon(R) Processor).
In our DFT code, on that code's own k-mesh, r²SCAN without rVV10 gives a gap of 0.53 eV and the hybrid with 10.0% exact exchange 0.88 eV. That share is 1/ε∞, with ε∞ = 10.03 from r²SCAN's linear response for S3, since this one's own ε∞ wasn't calculated. Adding the shift gives 0.84 eV.
The density of states per eV and atom, smeared by 0.1 eV, against the energy in eV from the valence top. An orbital's share counts only what lies in the atoms' spheres. Energies with no states are left out. Columns: total, Cl p, Ge s, Ge p, Sr s, Sr d.
-8.0: 0.01 0.00 0.00 0.00 0.00 0.00
-7.8: 0.15 0.00 0.07 0.00 0.01 0.00
-7.6: 0.43 0.01 0.20 0.00 0.01 0.00
-7.4: 0.73 0.01 0.36 0.00 0.01 0.01
-7.2: 0.76 0.01 0.38 0.00 0.01 0.01
-7.0: 0.15 0.01 0.07 0.00 0.00 0.00
-6.8: 0.48 0.16 0.01 0.00 0.00 0.01
-6.6: 1.38 0.47 0.03 0.00 0.01 0.02
-6.4: 1.84 0.65 0.02 0.00 0.01 0.03
-6.2: 1.01 0.37 0.01 0.00 0.00 0.02
-6.0: 0.54 0.20 0.00 0.00 0.00 0.01
-5.8: 0.81 0.32 0.00 0.00 0.00 0.01
-5.6: 0.52 0.21 0.00 0.00 0.00 0.01
-5.4: 0.06 0.03 0.00 0.00 0.00 0.00
-2.2: 0.04 0.00 0.00 0.01 0.00 0.00
-2.0: 0.49 0.00 0.00 0.08 0.04 0.03
-1.8: 0.84 0.01 0.00 0.15 0.07 0.05
-1.6: 0.57 0.01 0.00 0.10 0.04 0.04
-1.4: 0.39 0.00 0.00 0.08 0.02 0.03
-1.2: 0.69 0.01 0.00 0.14 0.03 0.06
-1.0: 0.77 0.00 0.00 0.16 0.02 0.08
-0.8: 0.93 0.00 0.00 0.21 0.02 0.10
-0.6: 0.96 0.00 0.00 0.22 0.01 0.11
-0.4: 0.64 0.00 0.00 0.14 0.00 0.08
-0.2: 0.30 0.00 0.00 0.07 0.00 0.04
0.0: 0.05 0.00 0.00 0.01 0.00 0.01
0.4: 0.01 0.00 0.00 0.00 0.00 0.00
0.6: 0.02 0.00 0.00 0.00 0.00 0.00
0.8: 0.09 0.00 0.00 0.00 0.01 0.02
1.0: 0.25 0.00 0.00 0.00 0.01 0.07
1.2: 0.81 0.01 0.00 0.02 0.02 0.22
1.4: 0.95 0.01 0.00 0.02 0.03 0.28
1.6: 0.86 0.01 0.00 0.02 0.02 0.27
1.8: 0.98 0.01 0.00 0.02 0.03 0.32
2.0: 1.01 0.01 0.00 0.02 0.02 0.33
2.2: 1.04 0.01 0.01 0.02 0.03 0.35
2.4: 1.00 0.01 0.01 0.02 0.02 0.34
2.6: 1.04 0.01 0.01 0.02 0.02 0.37
2.8: 0.98 0.01 0.01 0.03 0.02 0.34
3.0: 0.87 0.01 0.01 0.02 0.02 0.32

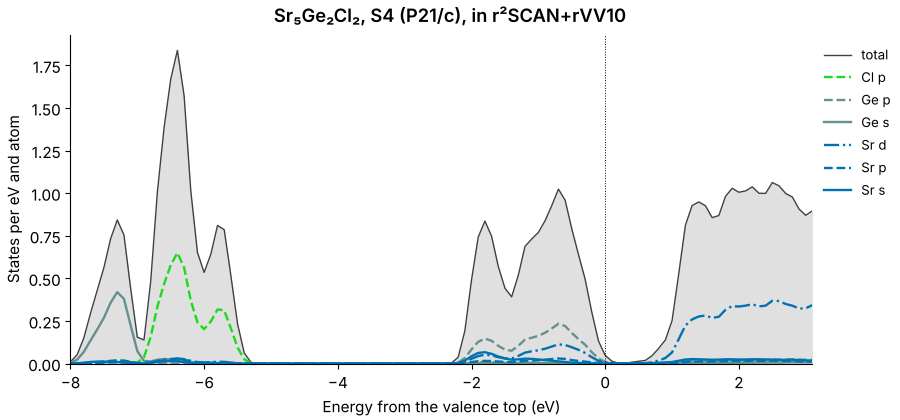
Density of states of S4, smeared by 0.1 eV. The gap on the k-mesh is 0.49 eV. The valence top has most weight on Ge p, and the conduction bottom on Sr s. No bands along a path were calculated for this cell of 36 atoms.

S5, an ordered state, has 36 atoms in the cell that was calculated.
Its relaxation, from the learned potential's structure, with the volume in Å³/atom, the pressure in GPa, the largest force in eV/Å and the energy in meV/atom above the last step's:
31.151 +0.20 0.090 +0.58
31.648 -0.23 0.090 +1.24
31.228 -0.05 0.024 +0.06
31.176 +0.03 0.010 0.00
Relaxed:
Cc; a 17.821, b 17.939, c 7.534, α 90.0, β 111.3, γ 90.0
Sr 4a 0.800 0.737 0.211
Sr 4a 0.793 0.764 0.704
Sr 4a 0.101 0.621 0.279
Sr 4a 0.904 0.485 0.790
Sr 4a 0.468 0.681 0.650
Sr 4a 0.739 0.931 0.345
Sr 4a 0.969 0.320 0.170
Sr 4a 0.604 0.628 0.211
Sr 4a 0.912 0.986 0.797
Sr 4a 0.734 0.430 0.330
Ge 4a 0.418 0.655 0.042
Ge 4a 0.288 0.597 0.463
Ge 4a 0.918 0.347 0.538
Ge 4a 0.785 0.596 0.458
Cl 4a 0.063 0.459 0.115
Cl 4a 0.648 0.788 0.338
Cl 4a 0.644 0.711 0.867
Cl 4a 0.557 0.465 0.185
Sr has 5 or 6 Ge/Cl at 3.00–3.53 Å.
By those neighbours, the Sr polyhedra share corners, edges and faces with one another and form a three-dimensional network. All the bonds between cations and anions together form a three-dimensional network.

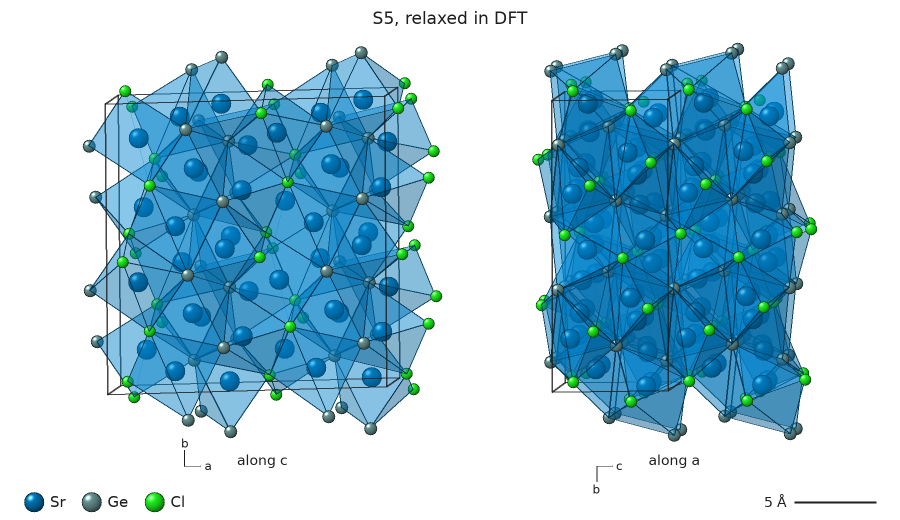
S5, relaxed in DFT, seen along c (left) and along a (right), with its conventional cell outlined. Polyhedra are drawn round Sr.

Volume 31.18 Å³/atom. Energy +5.1 meV/atom above DFT's lowest, where the learned potential had +2.2 above its own lowest of these.
On the final k-mesh, 4×2×2, the largest force is 0.063 eV/Å.
The gap is 0.54 eV, and direct.
The valence top lies at k = (0.000, 0.000, 0.000) in the calculated cell's axes, and is 60% Ge p, 30% Sr d and 6% Sr p. Its inverse masses along x, y and z are 8.40, 0.89 and 0.90 per electron mass.
The conduction bottom lies at k = (0.000, 0.000, 0.000) in the calculated cell's axes, and is 34% Sr s, 23% Ge s, 22% Sr d, 11% Cl s and 7% Ge p. Its inverse masses along x, y and z are 8.16, 3.63 and 3.52 per electron mass.
The relaxation and the bands in r²SCAN+rVV10 took 4079 s on 16 CPU cores (Intel(R) Xeon(R) Processor).
In our DFT code, on that code's own k-mesh, r²SCAN without rVV10 gives a gap of 0.57 eV and the hybrid with 10.0% exact exchange 0.90 eV. That share is 1/ε∞, with ε∞ = 10.03 from r²SCAN's linear response for S3, since this one's own ε∞ wasn't calculated. Adding the shift gives 0.87 eV.
The density of states per eV and atom, smeared by 0.1 eV, against the energy in eV from the valence top. An orbital's share counts only what lies in the atoms' spheres. Energies with no states are left out. Columns: total, Cl p, Ge s, Ge p, Sr s, Sr d.
-7.8: 0.13 0.00 0.06 0.00 0.00 0.00
-7.6: 0.38 0.01 0.18 0.00 0.01 0.00
-7.4: 0.69 0.01 0.33 0.00 0.01 0.01
-7.2: 0.85 0.01 0.43 0.00 0.01 0.02
-7.0: 0.18 0.01 0.09 0.00 0.00 0.00
-6.8: 0.50 0.16 0.01 0.00 0.01 0.01
-6.6: 1.39 0.47 0.03 0.00 0.01 0.02
-6.4: 1.77 0.63 0.02 0.00 0.01 0.03
-6.2: 0.92 0.33 0.01 0.00 0.00 0.02
-6.0: 0.63 0.24 0.00 0.00 0.00 0.01
-5.8: 0.70 0.27 0.00 0.00 0.00 0.01
-5.6: 0.69 0.28 0.00 0.00 0.00 0.01
-5.4: 0.04 0.02 0.00 0.00 0.00 0.00
-2.2: 0.01 0.00 0.00 0.00 0.00 0.00
-2.0: 0.35 0.00 0.00 0.06 0.03 0.02
-1.8: 0.94 0.01 0.00 0.16 0.08 0.06
-1.6: 0.57 0.01 0.00 0.10 0.04 0.04
-1.4: 0.40 0.00 0.00 0.08 0.02 0.03
-1.2: 0.60 0.01 0.00 0.12 0.03 0.06
-1.0: 0.77 0.01 0.00 0.16 0.03 0.08
-0.8: 0.93 0.00 0.00 0.21 0.02 0.10
-0.6: 0.99 0.00 0.00 0.23 0.01 0.11
-0.4: 0.73 0.00 0.00 0.16 0.00 0.09
-0.2: 0.33 0.00 0.00 0.07 0.00 0.04
0.0: 0.04 0.00 0.00 0.01 0.00 0.01
0.4: 0.01 0.00 0.00 0.00 0.00 0.00
0.6: 0.01 0.00 0.00 0.00 0.00 0.00
0.8: 0.05 0.00 0.00 0.00 0.00 0.01
1.0: 0.18 0.00 0.00 0.00 0.01 0.04
1.2: 0.75 0.01 0.00 0.01 0.02 0.21
1.4: 0.98 0.01 0.00 0.02 0.03 0.29
1.6: 0.89 0.01 0.00 0.02 0.02 0.28
1.8: 0.88 0.01 0.00 0.02 0.02 0.29
2.0: 1.06 0.01 0.00 0.02 0.03 0.35
2.2: 0.97 0.01 0.00 0.02 0.03 0.33
2.4: 0.99 0.01 0.01 0.02 0.02 0.34
2.6: 1.09 0.01 0.01 0.02 0.02 0.37
2.8: 1.00 0.01 0.01 0.02 0.02 0.35
3.0: 0.91 0.01 0.01 0.02 0.02 0.34

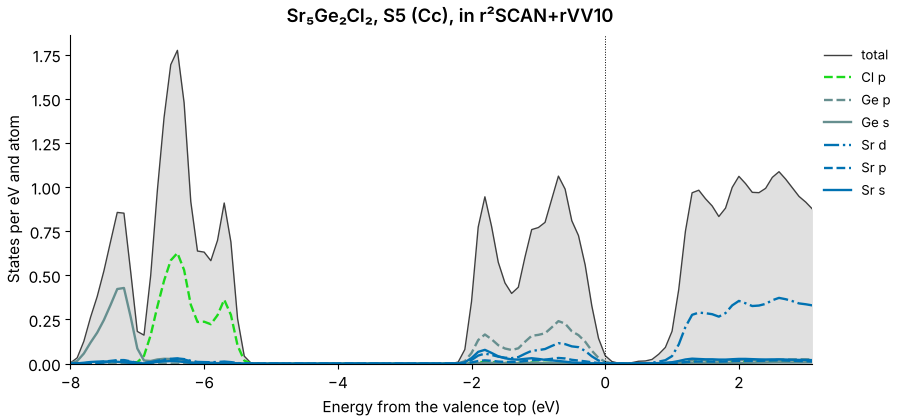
Density of states of S5, smeared by 0.1 eV. The gap on the k-mesh is 0.54 eV. The valence top has most weight on Ge p, and the conduction bottom on Sr s. No bands along a path were calculated for this cell of 36 atoms.

S6, an ordered state, has 54 atoms in the cell that was calculated.
Its relaxation, from the learned potential's structure, with the volume in Å³/atom, the pressure in GPa, the largest force in eV/Å and the energy in meV/atom above the last step's:
31.129 +0.19 0.091 +0.44
31.556 -0.18 0.092 +0.83
31.213 0.00 0.026 0.00
Relaxed:
P1; a 7.545, b 12.618, c 18.966, α 103.5, β 93.6, γ 104.6
Sr 0.208 0.998 0.614
Sr 0.794 0.185 0.708
Sr 0.133 0.674 0.717
Sr 0.540 0.489 0.624
Sr 0.913 0.848 0.874
Sr 0.431 0.886 0.891
Sr 0.423 0.814 0.466
Sr 0.902 0.775 0.447
Sr 0.333 0.167 0.833
Sr 0.695 0.841 0.672
Sr 0.867 0.329 0.279
Sr 0.465 0.516 0.371
Sr 0.799 0.004 0.388
Sr 0.201 0.817 0.295
Sr 0.580 0.186 0.538
Sr 0.099 0.222 0.558
Sr 0.086 0.148 0.129
Sr 0.567 0.112 0.108
Sr 0.024 0.492 0.496
Sr 0.331 0.166 0.333
Sr 0.533 0.660 0.950
Sr 0.127 0.845 0.043
Sr 0.458 0.336 0.052
Sr 0.872 0.149 0.958
Sr 0.243 0.519 0.201
Sr 0.764 0.558 0.220
Sr 0.754 0.486 0.793
Sr 0.236 0.447 0.775
Sr 0.644 0.841 0.170
Sr 0.972 0.493 0.995
Ge 0.776 0.997 0.565
Ge 0.406 0.254 0.692
Ge 0.558 0.675 0.770
Ge 0.932 0.419 0.640
Ge 0.441 0.326 0.228
Ge 0.068 0.583 0.356
Ge 0.225 0.007 0.439
Ge 0.598 0.750 0.310
Ge 0.108 0.659 0.897
Ge 0.735 0.915 0.026
Ge 0.890 0.336 0.102
Ge 0.260 0.079 0.974
Cl 0.609 0.652 0.529
Cl 0.158 0.745 0.576
Cl 0.663 0.031 0.805
Cl 0.108 0.920 0.750
Cl 0.337 0.971 0.197
Cl 0.891 0.082 0.253
Cl 0.332 0.362 0.470
Cl 0.780 0.251 0.415
Cl 0.005 0.302 0.862
Cl 0.559 0.414 0.917
Cl 0.056 0.682 0.137
Cl 0.508 0.589 0.091
Sr has 5 or 6 Ge/Cl at 3.00–3.54 Å (uncounted ones from 3.64).
By those neighbours, the Sr polyhedra share corners, edges and faces with one another and form a three-dimensional network. All the bonds between cations and anions together form a three-dimensional network.

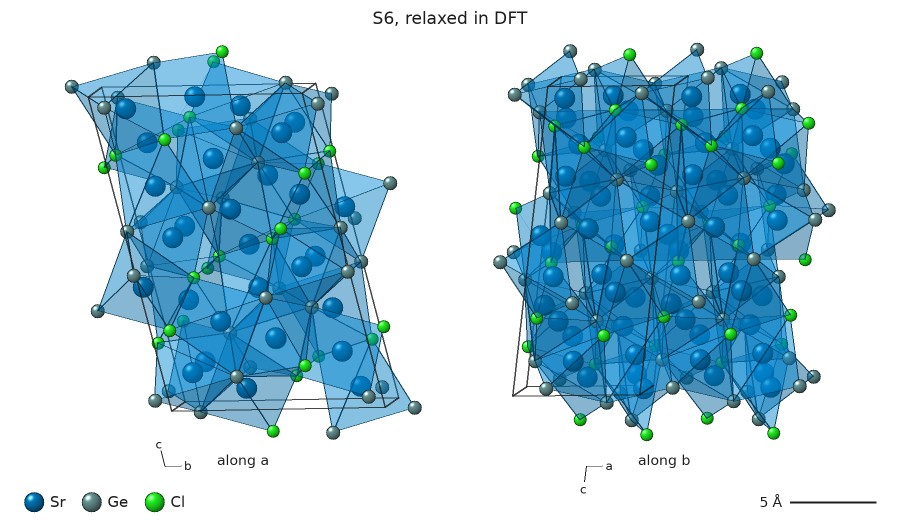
S6, relaxed in DFT, seen along a (left) and along b (right), with its conventional cell outlined. Polyhedra are drawn round Sr.

Volume 31.21 Å³/atom. Energy +5.6 meV/atom above DFT's lowest, where the learned potential had +2.4 above its own lowest of these.
On the final k-mesh, 3×2×2, the largest force is 0.075 eV/Å.
The gap is 0.52 eV, and direct.
The valence top lies at k = (0.000, 0.000, 0.000) in the calculated cell's axes, and is 61% Ge p, 30% Sr d and 5% Sr p. Its inverse masses along x, y and z are 8.46, 1.08 and 1.16 per electron mass.
The conduction bottom lies at k = (0.000, 0.000, 0.000) in the calculated cell's axes, and is 36% Sr s, 24% Ge s, 20% Sr d, 12% Cl s and 6% Ge p. Its inverse masses along x, y and z are 8.19, 3.81 and 3.74 per electron mass.
The relaxation and the bands in r²SCAN+rVV10 took 6977 s on 16 CPU cores (AMD EPYC).
In our DFT code, on that code's own k-mesh, r²SCAN without rVV10 gives a gap of 0.56 eV and the hybrid with 10.0% exact exchange 0.89 eV. That share is 1/ε∞, with ε∞ = 10.03 from r²SCAN's linear response for S3, since this one's own ε∞ wasn't calculated. Adding the shift gives 0.85 eV.
The density of states per eV and atom, smeared by 0.1 eV, against the energy in eV from the valence top. An orbital's share counts only what lies in the atoms' spheres. Energies with no states are left out. Columns: total, Cl p, Ge s, Ge p, Sr s, Sr d.
-8.0: 0.01 0.00 0.00 0.00 0.00 0.00
-7.8: 0.16 0.00 0.07 0.00 0.01 0.00
-7.6: 0.44 0.01 0.21 0.00 0.01 0.00
-7.4: 0.73 0.01 0.36 0.00 0.01 0.01
-7.2: 0.78 0.01 0.39 0.00 0.01 0.01
-7.0: 0.12 0.01 0.06 0.00 0.00 0.00
-6.8: 0.51 0.17 0.01 0.00 0.00 0.01
-6.6: 1.40 0.47 0.03 0.00 0.01 0.02
-6.4: 1.86 0.66 0.02 0.00 0.01 0.03
-6.2: 0.97 0.35 0.01 0.00 0.00 0.02
-6.0: 0.63 0.24 0.00 0.00 0.00 0.01
-5.8: 0.76 0.30 0.00 0.00 0.00 0.01
-5.6: 0.48 0.19 0.00 0.00 0.00 0.01
-5.4: 0.03 0.01 0.00 0.00 0.00 0.00
-2.2: 0.03 0.00 0.00 0.01 0.00 0.00
-2.0: 0.51 0.00 0.00 0.09 0.04 0.03
-1.8: 0.89 0.01 0.00 0.16 0.07 0.06
-1.6: 0.52 0.01 0.00 0.09 0.04 0.04
-1.4: 0.40 0.00 0.00 0.08 0.02 0.03
-1.2: 0.68 0.01 0.00 0.14 0.03 0.06
-1.0: 0.78 0.00 0.00 0.17 0.02 0.08
-0.8: 0.94 0.00 0.00 0.21 0.02 0.10
-0.6: 0.94 0.00 0.00 0.22 0.01 0.11
-0.4: 0.67 0.00 0.00 0.15 0.00 0.08
-0.2: 0.26 0.00 0.00 0.06 0.00 0.03
0.0: 0.04 0.00 0.00 0.01 0.00 0.00
0.4: 0.01 0.00 0.00 0.00 0.00 0.00
0.6: 0.02 0.00 0.00 0.00 0.00 0.00
0.8: 0.08 0.00 0.00 0.00 0.01 0.02
1.0: 0.23 0.00 0.00 0.00 0.01 0.06
1.2: 0.87 0.01 0.00 0.01 0.03 0.25
1.4: 0.91 0.01 0.00 0.02 0.02 0.26
1.6: 0.90 0.01 0.00 0.02 0.02 0.28
1.8: 0.95 0.01 0.00 0.02 0.03 0.31
2.0: 1.03 0.01 0.00 0.02 0.02 0.34
2.2: 1.04 0.01 0.01 0.02 0.02 0.35
2.4: 1.00 0.01 0.01 0.02 0.02 0.34
2.6: 1.08 0.01 0.01 0.02 0.02 0.38
2.8: 0.92 0.01 0.01 0.02 0.02 0.32
3.0: 0.86 0.01 0.01 0.02 0.02 0.32

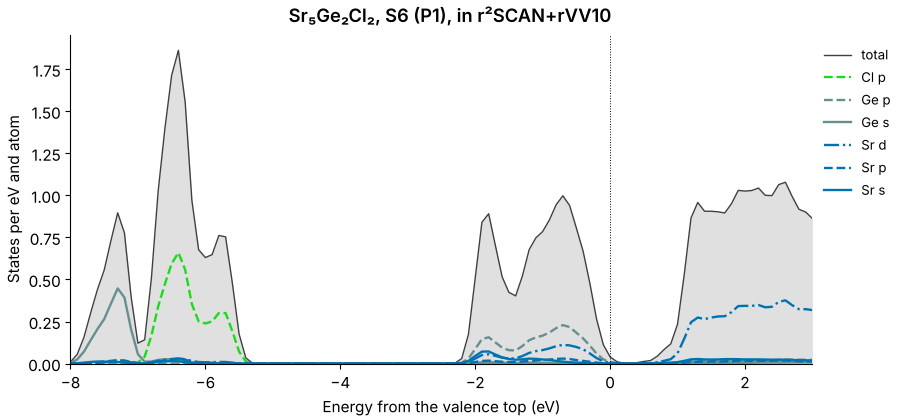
Density of states of S6, smeared by 0.1 eV. The gap on the k-mesh is 0.52 eV. The valence top has most weight on Ge p, and the conduction bottom on Sr s. No bands along a path were calculated for this cell of 54 atoms.

S7, an ordered state, has 36 atoms in the cell that was calculated.
Relaxed:
P1; a 8.895, b 11.731, c 11.740, α 99.0, β 103.5, γ 103.5
Sr 0.608 0.908 0.391
Sr 0.393 0.864 0.850
Sr 0.724 0.256 0.412
Sr 0.270 0.844 0.501
Sr 0.001 0.980 0.756
Sr 0.001 0.979 0.243
Sr 0.263 0.228 0.606
Sr 0.723 0.645 0.521
Sr 0.386 0.083 0.128
Sr 0.615 0.127 0.675
Sr 0.612 0.406 0.892
Sr 0.382 0.361 0.344
Sr 0.726 0.755 0.911
Sr 0.261 0.339 0.992
Sr 0.992 0.508 0.271
Sr 0.997 0.489 0.746
Sr 0.263 0.727 0.105
Sr 0.733 0.150 0.029
Sr 0.390 0.581 0.629
Sr 0.604 0.625 0.170
Ge 0.367 0.129 0.839
Ge 0.628 0.913 0.124
Ge 0.628 0.856 0.679
Ge 0.365 0.073 0.397
Ge 0.364 0.631 0.341
Ge 0.624 0.412 0.622
Ge 0.626 0.358 0.181
Ge 0.364 0.573 0.895
Cl 0.073 0.399 0.499
Cl 0.917 0.759 0.363
Cl 0.074 0.734 0.664
Cl 0.906 0.108 0.554
Cl 0.077 0.891 0.994
Cl 0.906 0.289 0.876
Cl 0.087 0.206 0.148
Cl 0.906 0.608 0.049
Sr has 5 or 6 Ge/Cl at 2.99–3.51 Å.
By those neighbours, the Sr polyhedra share corners, edges and faces with one another and form a three-dimensional network. All the bonds between cations and anions together form a three-dimensional network.
Volume 31.36 Å³/atom. Energy +6.9 meV/atom above DFT's lowest, where the learned potential had +2.7 above its own lowest of these.
On the final k-mesh, 3×2×2, the largest force is 0.063 eV/Å.
The gap is 0.50 eV, and direct.
The valence top lies at k = (0.000, 0.000, 0.000) in the calculated cell's axes, and is 61% Ge p, 29% Sr d and 5% Sr p. Its inverse masses along x, y and z are 1.98, 3.58 and 5.23 per electron mass.
The conduction bottom lies at k = (0.000, 0.000, 0.000) in the calculated cell's axes, and is 34% Sr s, 23% Ge s, 20% Sr d, 11% Cl s and 8% Ge p. Its inverse masses along x, y and z are 3.85, 5.79 and 6.56 per electron mass.
The relaxation and the bands in r²SCAN+rVV10 took 3063 s on 16 CPU cores (AMD EPYC).
In our DFT code, on that code's own k-mesh, r²SCAN without rVV10 gives a gap of 0.54 eV and the hybrid with 10.0% exact exchange 0.86 eV. That share is 1/ε∞, with ε∞ = 10.03 from r²SCAN's linear response for S3, since this one's own ε∞ wasn't calculated. Adding the shift gives 0.83 eV.

S76, an ordered state, has 18 atoms in the cell that was calculated.
Relaxed:
P2/c; a 9.025, b 8.954, c 7.319, α 90.0, β 105.5, γ 90.0
Sr 4g 0.631 0.233 0.063
Sr 4g 0.196 0.602 0.433
Sr 2a 0.000 0.000 0.500
Ge 2e 0.000 0.299 0.250
Ge 2f 0.500 0.516 0.250
Cl 4g 0.672 0.919 0.954
Sr has 4 to 6 Ge/Cl at 2.97–3.44 Å.
By those neighbours, the Sr polyhedra share corners, edges and faces with one another and form a three-dimensional network. All the bonds between cations and anions together form a three-dimensional network.
Volume 31.67 Å³/atom. Energy +28.5 meV/atom above DFT's lowest, where the learned potential had +26.6 above its own lowest of these.
On the final k-mesh, 4×3×3, the largest force is 0.007 eV/Å.
The gap is 0.23 eV, and the smallest direct one 0.54 eV.
The valence top lies at k = (0.250, 0.000, 0.333) in the calculated cell's axes, and is 56% Sr d, 25% Ge p, 9% Sr s and 4% Sr p. Its inverse masses along x, y and z are 0.19, 0.43 and 0.73 per electron mass.
The conduction bottom lies at 0.5 of the way from Γ to Z, and is 48% Sr d, 17% Sr p, 17% Sr s, 8% Ge p and 6% Ge s. Its inverse masses along x, y and z are 1.00, 1.67 and 2.10 per electron mass.
The relaxation and the bands in r²SCAN+rVV10 took 3561 s on 16 CPU cores (AMD EPYC).
Its gap in the hybrid couldn't be calculated.

S9, an ordered state, has 54 atoms in the cell that was calculated.
Its relaxation, from the learned potential's structure, with the volume in Å³/atom, the pressure in GPa, the largest force in eV/Å and the energy in meV/atom above the last step's:
30.848 +0.24 0.081 +0.54
31.303 -0.25 0.084 +0.63
31.038 -0.01 0.051 +0.03
31.048 +0.01 0.022 0.00
Relaxed:
P1; a 7.545, b 9.065, c 24.740, α 90.0, β 82.2, γ 90.0
Sr 0.090 0.497 0.996
Sr 0.429 0.998 0.994
Sr 0.003 0.885 0.905
Sr 0.687 0.113 0.751
Sr 0.526 0.614 0.902
Sr 0.212 0.384 0.747
Sr 0.342 0.224 0.864
Sr 0.844 0.280 0.867
Sr 0.369 0.779 0.785
Sr 0.871 0.723 0.789
Sr 0.783 0.499 0.658
Sr 0.122 0.995 0.656
Sr 0.695 0.884 0.569
Sr 0.365 0.111 0.414
Sr 0.288 0.610 0.569
Sr 0.769 0.384 0.415
Sr 0.018 0.246 0.521
Sr 0.510 0.249 0.541
Sr 0.043 0.750 0.463
Sr 0.552 0.746 0.443
Sr 0.261 0.498 0.326
Sr 0.949 0.998 0.326
Sr 0.440 0.884 0.238
Sr 0.924 0.110 0.083
Sr 0.844 0.611 0.238
Sr 0.515 0.384 0.083
Sr 0.658 0.246 0.210
Sr 0.167 0.250 0.190
Sr 0.700 0.749 0.111
Sr 0.191 0.746 0.131
Ge 0.109 0.557 0.870
Ge 0.613 0.444 0.781
Ge 0.600 0.944 0.871
Ge 0.104 0.057 0.782
Ge 0.746 0.553 0.536
Ge 0.315 0.442 0.448
Ge 0.279 0.942 0.535
Ge 0.784 0.053 0.448
Ge 0.425 0.553 0.205
Ge 0.930 0.442 0.117
Ge 0.895 0.942 0.205
Ge 0.464 0.053 0.116
Cl 0.145 0.670 0.688
Cl 0.070 0.169 0.965
Cl 0.702 0.823 0.689
Cl 0.513 0.323 0.963
Cl 0.881 0.670 0.356
Cl 0.766 0.168 0.628
Cl 0.301 0.826 0.357
Cl 0.185 0.325 0.628
Cl 0.444 0.668 0.024
Cl 0.329 0.170 0.296
Cl 0.024 0.824 0.025
Cl 0.909 0.326 0.296
Sr has 5 or 6 Ge/Cl at 3.01–3.55 Å (uncounted ones from 3.52).
By those neighbours, the Sr polyhedra share corners, edges and faces with one another and form a three-dimensional network. All the bonds between cations and anions together form a three-dimensional network.

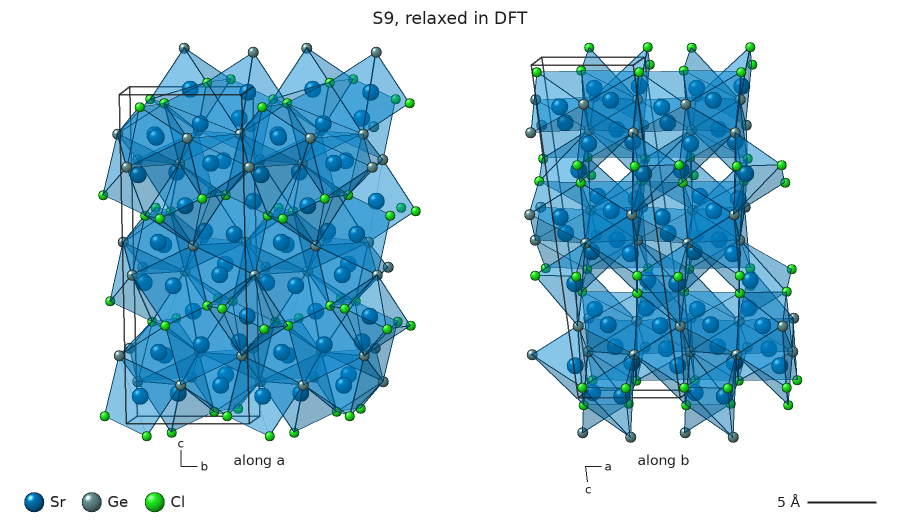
S9, relaxed in DFT, seen along a (left) and along b (right), with its conventional cell outlined. Polyhedra are drawn round Sr.

Volume 31.05 Å³/atom. Energy +3.9 meV/atom above DFT's lowest, where the learned potential had +2.8 above its own lowest of these.
On the final k-mesh, 3×3×1, the largest force is 0.052 eV/Å.
The gap is 0.52 eV, and direct.
The valence top lies at k = (0.000, 0.000, 0.000) in the calculated cell's axes, and is 58% Ge p, 33% Sr d and 5% Sr p. Its inverse masses along x, y and z are 5.17, 0.86 and -0.69 per electron mass.
The conduction bottom lies at k = (0.000, 0.000, 0.000) in the calculated cell's axes, and is 31% Sr s, 28% Sr d, 22% Ge s, 8% Cl s and 8% Ge p. Its inverse masses along x, y and z are 5.82, 4.56 and 2.12 per electron mass.
The relaxation and the bands in r²SCAN+rVV10 took 29722 s on 16 CPU cores (Intel(R) Xeon(R) Processor @ 2.80GHz).
In our DFT code, on that code's own k-mesh, r²SCAN without rVV10 gives a gap of 0.55 eV and the hybrid with 10.0% exact exchange 0.89 eV. That share is 1/ε∞, with ε∞ = 10.03 from r²SCAN's linear response for S3, since this one's own ε∞ wasn't calculated. Adding the shift gives 0.86 eV.
The density of states per eV and atom, smeared by 0.1 eV, against the energy in eV from the valence top. An orbital's share counts only what lies in the atoms' spheres. Energies with no states are left out. Columns: total, Cl p, Ge s, Ge p, Sr s, Sr d.
-8.0: 0.01 0.00 0.00 0.00 0.00 0.00
-7.8: 0.14 0.00 0.06 0.00 0.01 0.00
-7.6: 0.43 0.01 0.19 0.00 0.01 0.00
-7.4: 0.72 0.02 0.33 0.00 0.01 0.01
-7.2: 0.85 0.04 0.39 0.00 0.01 0.02
-7.0: 0.59 0.15 0.09 0.00 0.01 0.01
-6.8: 1.12 0.36 0.04 0.00 0.01 0.02
-6.6: 1.09 0.37 0.02 0.00 0.01 0.02
-6.4: 1.41 0.50 0.02 0.00 0.01 0.03
-6.2: 0.38 0.14 0.00 0.00 0.00 0.01
-6.0: 0.79 0.30 0.01 0.00 0.00 0.01
-5.8: 0.80 0.31 0.00 0.00 0.00 0.01
-5.6: 0.50 0.20 0.00 0.00 0.00 0.01
-5.4: 0.06 0.03 0.00 0.00 0.00 0.00
-2.2: 0.01 0.00 0.00 0.00 0.00 0.00
-2.0: 0.39 0.00 0.00 0.07 0.03 0.02
-1.8: 0.86 0.01 0.00 0.15 0.07 0.05
-1.6: 0.59 0.01 0.00 0.11 0.04 0.04
-1.4: 0.44 0.00 0.00 0.08 0.03 0.03
-1.2: 0.65 0.01 0.00 0.13 0.03 0.06
-1.0: 0.83 0.01 0.00 0.17 0.03 0.08
-0.8: 1.00 0.00 0.00 0.22 0.02 0.11
-0.6: 0.89 0.00 0.00 0.20 0.01 0.10
-0.4: 0.54 0.00 0.00 0.12 0.00 0.06
-0.2: 0.39 0.00 0.00 0.08 0.00 0.05
0.0: 0.08 0.00 0.00 0.02 0.00 0.01
0.4: 0.01 0.00 0.00 0.00 0.00 0.00
0.6: 0.03 0.00 0.00 0.00 0.00 0.01
0.8: 0.12 0.00 0.00 0.00 0.00 0.03
1.0: 0.37 0.00 0.00 0.01 0.01 0.09
1.2: 0.62 0.01 0.00 0.01 0.02 0.17
1.4: 0.85 0.01 0.00 0.02 0.02 0.26
1.6: 0.92 0.01 0.01 0.02 0.02 0.29
1.8: 0.86 0.01 0.01 0.02 0.02 0.28
2.0: 0.83 0.01 0.00 0.02 0.02 0.28
2.2: 0.87 0.01 0.01 0.02 0.02 0.30
2.4: 0.96 0.01 0.01 0.02 0.03 0.33
2.6: 1.00 0.01 0.01 0.02 0.03 0.35
2.8: 1.03 0.01 0.01 0.03 0.03 0.37
3.0: 1.02 0.01 0.01 0.03 0.03 0.37

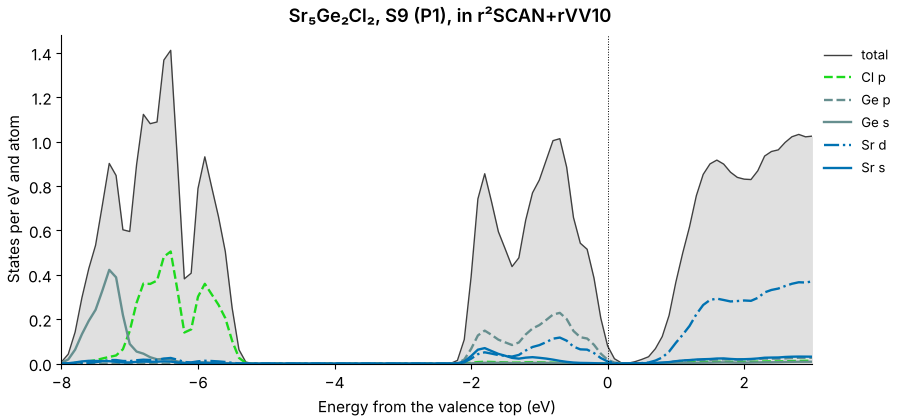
Density of states of S9, smeared by 0.1 eV. The gap on the k-mesh is 0.52 eV. The valence top has most weight on Ge p, and the conduction bottom on Sr s. No bands along a path were calculated for this cell of 54 atoms.

S94, an ordered state, has 36 atoms in the cell that was calculated.
Relaxed:
Pnma; a 18.336, b 4.741, c 12.828, α 90.0, β 90.0, γ 90.0
Sr 4c 0.202 0.250 0.921
Sr 4c 0.849 0.750 0.401
Sr 4c 0.001 0.750 0.611
Sr 4c 0.489 0.750 0.346
Sr 4c 0.319 0.750 0.748
Ge 4c 0.609 0.750 0.105
Ge 4c 0.135 0.750 0.773
Cl 4c 0.433 0.750 0.566
Cl 4c 0.303 0.250 0.587
Sr has 3 to 6 Ge/Cl at 2.79–3.80 Å (uncounted ones from 3.61).
By those neighbours, the Sr polyhedra share corners, edges and faces with one another and form a three-dimensional network. All the bonds between cations and anions together form a three-dimensional network.
Volume 30.98 Å³/atom. Energy +38.8 meV/atom above DFT's lowest, where the learned potential had +28.9 above its own lowest of these.
On the final k-mesh, 5×2×2, the largest force is 0.078 eV/Å.
The gap is 0.46 eV, and direct.
The valence top lies at k = (0.000, 0.000, 0.000) in the calculated cell's axes, and is 70% Ge p, 21% Sr d and 7% Sr p. Its inverse masses along x, y and z are 0.58, 8.72 and 0.35 per electron mass.
The conduction bottom lies at k = (0.000, 0.000, 0.000) in the calculated cell's axes, and is 82% Sr d, 7% Sr s and 4% Ge p. Its inverse masses along x, y and z are 0.81, 6.97 and 2.46 per electron mass.
The relaxation and the bands in r²SCAN+rVV10 took 2009 s on 16 CPU cores (AMD EPYC).
In our DFT code, on that code's own k-mesh, r²SCAN without rVV10 gives a gap of 0.48 eV and the hybrid with 10.0% exact exchange 0.88 eV. That share is 1/ε∞, with ε∞ = 10.03 from r²SCAN's linear response for S3, since this one's own ε∞ wasn't calculated. Adding the shift gives 0.86 eV.
